# The electronic structure of K16CaPb11Br32O4, state by state (part 2 of 2)

The nominal charges in K16CaPb11Br32O4 are K +1, Ca +2, Pb +2, Br -1 and O -2. A search with a learned interatomic potential found its low states, of which a few were chosen to stand for the rest. The states were relaxed in DFT (VASP 6.6.1, r²SCAN+rVV10, PAW, a cutoff of 600 eV, no spin-orbit coupling and no U), keeping their symmetry. They were picked by the potential's energies, as the lowest states of the close polymorphs and of some unlike ones, with samples of the orderings, so some low states are left out. The relaxations used a coarser k-mesh than the final energies and bands. A structure is given by its space group, its conventional cell in Å and degrees, and one atom of each site, with its Wyckoff position and fractional coordinates. Wave vectors and meshes refer to the primitive cell that was calculated, which isn't always the one printed. An atom's neighbours are those within 1.2 times the distance of its nearest, with each distance scaled by the two atoms' covalent radii, and any within the sum of those radii.

F2-1, one ordering of polymorph F2, has 64 atoms in the cell that was calculated.
Its relaxation, from the learned potential's structure, with the volume in Å³/atom, the pressure in GPa, the largest force in eV/Å and the energy in meV/atom above the last step's:
33.622 +0.45 0.432 +1.18
34.299 +0.13 0.431 +1.32
33.886 +0.01 0.037 0.00
Relaxed:
P1; a 8.898, b 15.640, c 17.549, α 112.7, β 104.5, γ 90.1
K 0.638 0.658 0.778
K 0.146 0.680 0.794
K 0.604 0.190 0.702
K 0.129 0.662 0.249
K 0.870 0.434 0.250
K 0.619 0.671 0.251
K 0.732 0.491 0.971
K 0.998 0.861 0.496
K 0.872 0.935 0.746
K 0.109 0.211 0.719
K 0.373 0.933 0.750
K 0.114 0.199 0.256
K 0.875 0.928 0.245
K 0.607 0.204 0.249
K 0.751 0.008 0.001
K 0.015 0.376 0.530
Ca 0.692 0.107 0.469
Pb 0.236 0.442 0.977
Pb 0.480 0.759 0.025
Pb 0.265 0.106 0.474
Pb 0.040 0.759 0.024
Pb 0.513 0.422 0.522
Pb 0.248 0.946 0.998
Pb 0.451 0.240 0.987
Pb 0.719 0.626 0.513
Pb 0.291 0.625 0.513
Pb 0.022 0.241 0.986
Pb 0.499 0.925 0.502
Br 0.036 0.451 0.104
Br 0.803 0.280 0.606
Br 0.308 0.545 0.644
Br 0.832 0.544 0.643
Br 0.949 0.581 0.885
Br 0.895 0.148 0.372
Br 0.432 0.580 0.885
Br 0.913 0.323 0.855
Br 0.440 0.320 0.857
Br 0.434 0.183 0.379
Br 0.710 0.413 0.395
Br 0.182 0.413 0.395
Br 0.557 0.453 0.106
Br 0.818 0.704 0.135
Br 0.318 0.287 0.613
Br 0.305 0.682 0.118
Br 0.072 0.981 0.133
Br 0.071 0.779 0.646
Br 0.280 0.027 0.617
Br 0.835 0.030 0.611
Br 0.179 0.081 0.862
Br 0.932 0.646 0.374
Br 0.673 0.088 0.851
Br 0.914 0.841 0.882
Br 0.470 0.839 0.884
Br 0.447 0.679 0.390
Br 0.680 0.902 0.368
Br 0.189 0.884 0.364
Br 0.558 0.982 0.133
Br 0.808 0.222 0.128
Br 0.568 0.783 0.640
Br 0.290 0.190 0.111
O 0.506 0.557 0.513
O 0.243 0.799 0.988
O 0.499 0.067 0.507
O 0.237 0.307 0.984
K has 6 to 8 Br/O at 3.07–3.74 Å; Ca has 6 Br/O at 2.16–3.17 Å; Pb has 5 Br/O at 2.17–3.23 Å.
By those neighbours, the K polyhedra share corners, edges and faces with one another and form a three-dimensional network; no two Ca share an anion; the Pb polyhedra share edges and faces with one another and form isolated groups. All the bonds between cations and anions together form a three-dimensional network.

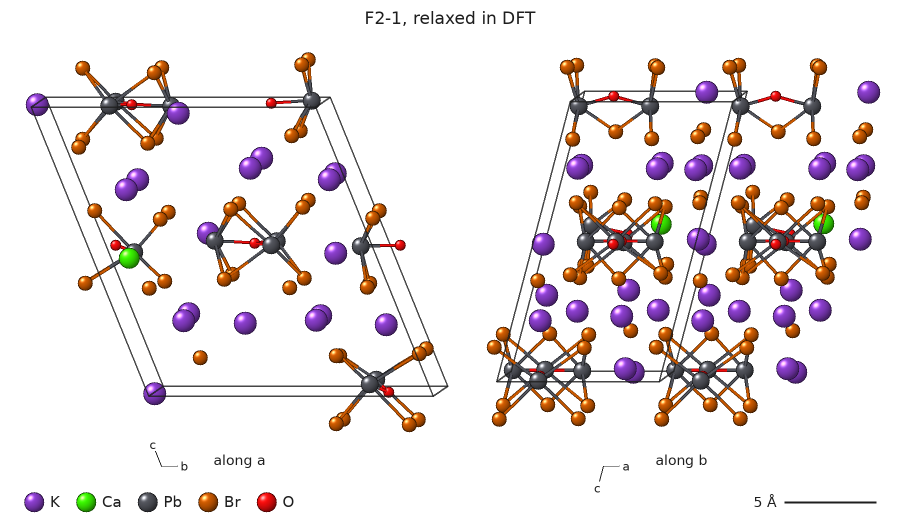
F2-1, relaxed in DFT, seen along a (left) and along b (right), with its conventional cell outlined. The bonds of K and Ca are left out.

Volume 33.89 Å³/atom. Energy +11.3 meV/atom above DFT's lowest, where the learned potential had +7.8 above its own lowest of these.
On the final k-mesh, 3×2×2, the largest force is 0.039 eV/Å.
The gap is 3.76 eV, and the smallest direct one 3.79 eV.
The valence top lies at k = (0.333, 0.500, 0.000) in the calculated cell's axes, and is 57% Br p, 19% Pb s, 16% O p and 5% Pb p. Its inverse masses along x, y and z are 0.08, 0.18 and 0.03 per electron mass.
The conduction bottom lies at k = (0.000, 0.000, 0.000) in the calculated cell's axes, and is 54% Pb p, 12% Br p, 12% Br s, 10% K s and 8% O p. Its inverse masses along x, y and z are 1.53, 0.87 and 0.18 per electron mass.
The relaxation and the bands in r²SCAN+rVV10 took 26305 s on 16 CPU cores (AMD EPYC).
In our DFT code, on that code's own k-mesh, r²SCAN without rVV10 gives a gap of 3.83 eV and the hybrid with 28.9% exact exchange 5.53 eV. That share is 1/ε∞, with ε∞ = 3.46 from r²SCAN's linear response for F1-1, since this one's own ε∞ wasn't calculated. Adding the shift gives 5.46 eV.
The density of states per eV and atom, smeared by 0.1 eV, against the energy in eV from the valence top. An orbital's share counts only what lies in the atoms' spheres. Energies with no states are left out. Columns: total, O p, K s, K d, Ca d, Br p, Pb s, Pb p.
-7.2: 0.15 0.01 0.00 0.00 0.00 0.01 0.08 0.00
-7.0: 0.77 0.07 0.00 0.00 0.00 0.02 0.43 0.00
-6.8: 0.17 0.02 0.00 0.00 0.00 0.01 0.10 0.00
-6.6: 0.02 0.00 0.00 0.00 0.00 0.00 0.01 0.00
-6.4: 0.14 0.00 0.00 0.00 0.00 0.01 0.08 0.00
-6.2: 0.14 0.00 0.00 0.00 0.00 0.01 0.08 0.00
-6.0: 0.06 0.00 0.00 0.00 0.00 0.00 0.03 0.00
-5.8: 0.25 0.00 0.00 0.00 0.00 0.01 0.14 0.00
-5.6: 0.03 0.00 0.00 0.00 0.00 0.00 0.02 0.00
-3.0: 0.12 0.01 0.00 0.00 0.00 0.04 0.00 0.01
-2.8: 0.48 0.06 0.00 0.00 0.00 0.15 0.01 0.04
-2.6: 0.87 0.11 0.00 0.00 0.00 0.26 0.01 0.07
-2.4: 0.56 0.06 0.00 0.00 0.00 0.20 0.00 0.03
-2.2: 0.59 0.02 0.01 0.00 0.00 0.26 0.00 0.02
-2.0: 1.00 0.04 0.01 0.00 0.00 0.45 0.00 0.03
-1.8: 1.31 0.06 0.01 0.00 0.00 0.60 0.00 0.04
-1.6: 1.37 0.06 0.01 0.00 0.00 0.66 0.01 0.03
-1.4: 1.49 0.05 0.01 0.01 0.00 0.77 0.01 0.02
-1.2: 1.75 0.05 0.01 0.01 0.00 0.94 0.01 0.01
-1.0: 2.06 0.06 0.00 0.01 0.00 1.14 0.01 0.01
-0.8: 1.95 0.07 0.00 0.01 0.00 1.09 0.01 0.01
-0.6: 1.39 0.08 0.00 0.01 0.00 0.74 0.03 0.01
-0.4: 0.85 0.12 0.00 0.00 0.00 0.36 0.06 0.02
-0.2: 0.75 0.14 0.00 0.00 0.00 0.29 0.07 0.02
0.0: 0.32 0.04 0.00 0.00 0.00 0.13 0.04 0.01
0.2: 0.02 0.00 0.00 0.00 0.00 0.01 0.00 0.00
3.6: 0.01 0.00 0.00 0.00 0.00 0.00 0.00 0.00
3.8: 0.09 0.00 0.00 0.00 0.00 0.01 0.00 0.02
4.0: 0.29 0.00 0.01 0.00 0.00 0.03 0.00 0.08
4.2: 0.59 0.01 0.01 0.00 0.00 0.06 0.00 0.17
4.4: 0.74 0.01 0.01 0.01 0.00 0.08 0.00 0.23
4.6: 0.74 0.00 0.01 0.01 0.00 0.08 0.00 0.24
4.8: 0.56 0.00 0.01 0.01 0.00 0.06 0.00 0.18
5.0: 0.50 0.01 0.00 0.00 0.00 0.06 0.00 0.15
5.2: 0.46 0.01 0.00 0.00 0.00 0.05 0.00 0.13
5.4: 0.12 0.00 0.00 0.00 0.00 0.01 0.00 0.03
5.6: 0.08 0.00 0.00 0.00 0.00 0.00 0.00 0.01
5.8: 0.25 0.01 0.01 0.01 0.02 0.01 0.01 0.03
6.0: 0.34 0.01 0.02 0.01 0.04 0.01 0.01 0.03
6.2: 0.36 0.01 0.01 0.01 0.05 0.01 0.01 0.03
6.4: 0.48 0.02 0.02 0.03 0.05 0.02 0.01 0.04
6.6: 0.55 0.01 0.03 0.04 0.04 0.03 0.01 0.04
6.8: 0.62 0.01 0.04 0.05 0.04 0.03 0.00 0.03
7.0: 0.69 0.01 0.05 0.07 0.03 0.03 0.00 0.03
7.2: 0.80 0.01 0.06 0.09 0.03 0.04 0.00 0.03
7.4: 0.83 0.01 0.06 0.10 0.02 0.04 0.00 0.03
7.6: 0.75 0.01 0.05 0.09 0.02 0.04 0.00 0.03

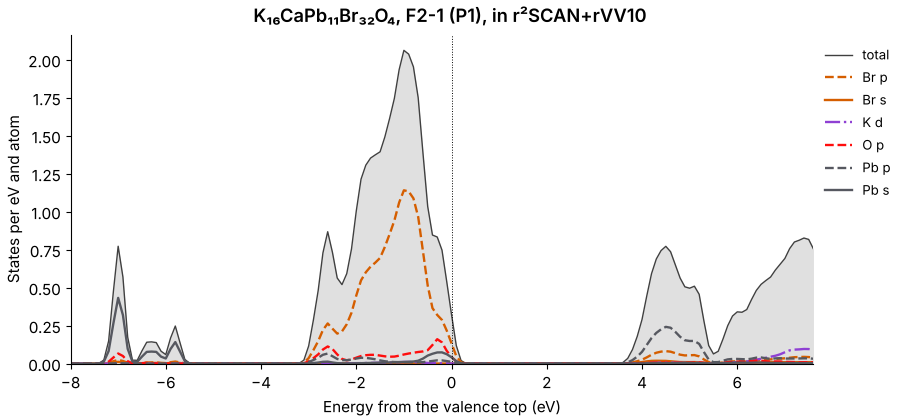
Density of states of F2-1, smeared by 0.1 eV. The gap on the k-mesh is 3.76 eV. The valence top has most weight on Br p, and the conduction bottom on Pb p. No bands along a path were calculated for this cell of 64 atoms.

F2-136, an ordering of polymorph F2, has 64 atoms in the cell that was calculated.
Relaxed:
P1; a 8.932, b 15.534, c 17.762, α 66.4, β 75.4, γ 90.0
K 0.652 0.678 0.201
K 0.105 0.190 0.295
K 0.123 0.667 0.755
K 0.377 0.431 0.751
K 0.627 0.667 0.755
K 0.240 0.488 0.025
K 0.503 0.864 0.501
K 0.878 0.932 0.250
K 0.611 0.209 0.282
K 0.377 0.932 0.250
K 0.127 0.196 0.748
K 0.379 0.933 0.747
K 0.631 0.196 0.748
K 0.254 0.997 0.998
K 0.520 0.380 0.466
K 0.750 0.961 0.006
Ca 0.003 0.922 0.501
Pb 0.147 0.648 0.211
Pb 0.742 0.437 0.021
Pb 0.552 0.762 0.979
Pb 0.777 0.111 0.521
Pb 0.207 0.111 0.521
Pb 0.975 0.762 0.979
Pb 0.012 0.431 0.481
Pb 0.533 0.236 0.009
Pb 0.791 0.633 0.494
Pb 0.220 0.633 0.494
Pb 0.964 0.237 0.009
Br 0.069 0.449 0.894
Br 0.822 0.295 0.379
Br 0.324 0.560 0.354
Br 0.828 0.560 0.354
Br 0.961 0.570 0.130
Br 0.438 0.165 0.630
Br 0.415 0.570 0.130
Br 0.941 0.316 0.140
Br 0.424 0.316 0.140
Br 0.946 0.192 0.614
Br 0.685 0.419 0.601
Br 0.220 0.419 0.601
Br 0.543 0.449 0.894
Br 0.319 0.705 0.868
Br 0.304 0.295 0.379
Br 0.811 0.678 0.885
Br 0.074 0.973 0.868
Br 0.575 0.777 0.357
Br 0.331 0.026 0.383
Br 0.791 0.026 0.383
Br 0.686 0.074 0.134
Br 0.438 0.646 0.629
Br 0.181 0.085 0.142
Br 0.980 0.822 0.130
Br 0.396 0.822 0.130
Br 0.946 0.687 0.614
Br 0.695 0.888 0.627
Br 0.183 0.888 0.627
Br 0.564 0.973 0.868
Br 0.316 0.217 0.873
Br 0.060 0.813 0.386
Br 0.811 0.192 0.885
O 0.007 0.567 0.491
O 0.739 0.781 0.028
O 0.010 0.070 0.486
O 0.748 0.304 0.010
K has 6 to 8 Br/O at 2.66–3.91 Å; Ca has 6 Br/O at 2.20–3.13 Å; Pb has 5 or 6 Br/O at 2.14–3.26 Å.
By those neighbours, the K polyhedra share corners, edges and faces with one another and form a three-dimensional network; no two Ca share an anion; the Pb polyhedra share corners, edges and faces with one another and form isolated groups and chains. All the bonds between cations and anions together form a three-dimensional network.
Volume 33.93 Å³/atom. Energy +23.2 meV/atom above DFT's lowest, where the learned potential had +20.1 above its own lowest of these.
On the final k-mesh, 3×2×2, the largest force is 0.014 eV/Å.
The gap is 3.30 eV, and direct.
The valence top lies at k = (0.000, 0.500, 0.500) in the calculated cell's axes, and is 45% Br p, 24% O p, 19% Pb s and 9% Pb p. Its inverse masses along x, y and z are 0.16, 0.10 and 0.16 per electron mass.
The conduction bottom lies at k = (0.000, 0.500, 0.500) in the calculated cell's axes, and is 59% Pb p, 23% Br p, 6% Br s and 3% Br d. Its inverse masses along x, y and z are 0.97, 0.09 and 0.14 per electron mass.
The relaxation and the bands in r²SCAN+rVV10 took 16543 s on 16 CPU cores (AMD EPYC), not counting earlier runs of it.
In our DFT code, on that code's own k-mesh, r²SCAN without rVV10 gives a gap of 3.36 eV and the hybrid with 28.9% exact exchange 5.06 eV. That share is 1/ε∞, with ε∞ = 3.46 from r²SCAN's linear response for F1-1, since this one's own ε∞ wasn't calculated. Adding the shift gives 4.99 eV.

F2-23, an ordering of polymorph F2, has 64 atoms in the cell that was calculated.
Relaxed:
P1; a 8.988, b 15.504, c 17.599, α 113.0, β 104.6, γ 90.1
K 0.641 0.651 0.786
K 0.148 0.679 0.802
K 0.601 0.191 0.700
K 0.127 0.663 0.247
K 0.869 0.434 0.249
K 0.620 0.672 0.249
K 0.734 0.492 0.971
K 0.997 0.866 0.496
K 0.873 0.933 0.748
K 0.108 0.214 0.719
K 0.115 0.197 0.255
K 0.874 0.926 0.244
K 0.613 0.198 0.248
K 0.752 0.999 0.005
K 0.013 0.380 0.533
K 0.246 0.964 0.998
Ca 0.693 0.111 0.472
Pb 0.237 0.443 0.971
Pb 0.466 0.759 0.025
Pb 0.270 0.110 0.472
Pb 0.043 0.762 0.018
Pb 0.511 0.426 0.527
Pb 0.376 0.931 0.751
Pb 0.454 0.244 0.991
Pb 0.715 0.623 0.507
Pb 0.288 0.625 0.509
Pb 0.028 0.246 0.991
Pb 0.501 0.925 0.502
Br 0.035 0.447 0.103
Br 0.802 0.286 0.610
Br 0.310 0.550 0.643
Br 0.829 0.551 0.643
Br 0.947 0.570 0.882
Br 0.899 0.152 0.379
Br 0.432 0.572 0.882
Br 0.910 0.316 0.855
Br 0.441 0.316 0.856
Br 0.438 0.189 0.383
Br 0.711 0.416 0.396
Br 0.180 0.414 0.396
Br 0.557 0.452 0.104
Br 0.819 0.701 0.135
Br 0.316 0.291 0.615
Br 0.306 0.674 0.116
Br 0.064 0.980 0.138
Br 0.089 0.788 0.649
Br 0.286 0.027 0.622
Br 0.835 0.032 0.614
Br 0.192 0.070 0.858
Br 0.933 0.648 0.374
Br 0.656 0.076 0.846
Br 0.901 0.834 0.877
Br 0.460 0.840 0.870
Br 0.446 0.677 0.387
Br 0.680 0.905 0.371
Br 0.191 0.886 0.368
Br 0.572 0.978 0.135
Br 0.809 0.220 0.126
Br 0.554 0.795 0.638
Br 0.296 0.198 0.116
O 0.503 0.560 0.511
O 0.237 0.784 0.976
O 0.502 0.070 0.510
O 0.237 0.306 0.982
K has 6 to 8 Br/O at 2.65–3.86 Å; Ca has 5 Br/O at 2.18–2.98 Å; Pb has 4 to 6 Br/O at 2.12–3.27 Å (uncounted ones from 3.33).
By those neighbours, the K polyhedra share corners, edges and faces with one another and form a three-dimensional network; no two Ca share an anion; the Pb polyhedra share corners, edges and faces with one another and form isolated groups. All the bonds between cations and anions together form a three-dimensional network.
Volume 33.91 Å³/atom. Energy +17.8 meV/atom above DFT's lowest, where the learned potential had +14.4 above its own lowest of these.
On the final k-mesh, 3×2×2, the largest force is 0.033 eV/Å.
The gap is 3.19 eV, and direct to within 0.005 eV.
The valence top lies at k = (0.000, 0.500, 0.500) in the calculated cell's axes, and is 46% Br p, 22% O p, 19% Pb s and 9% Pb p. Its inverse masses along x, y and z are 0.07, 0.14 and 0.06 per electron mass.
The conduction bottom lies at k = (0.000, 0.500, 0.000) in the calculated cell's axes, and is 66% Pb p, 15% Br p, 8% Br s and 4% Br d. Its inverse masses along x, y and z are 1.01, 0.37 and 0.06 per electron mass.
The relaxation and the bands in r²SCAN+rVV10 took 13813 s on 16 CPU cores (AMD EPYC), not counting earlier runs of it.
In our DFT code, on that code's own k-mesh, r²SCAN without rVV10 gives a gap of 3.26 eV and the hybrid with 28.9% exact exchange 4.94 eV. That share is 1/ε∞, with ε∞ = 3.46 from r²SCAN's linear response for F1-1, since this one's own ε∞ wasn't calculated. Adding the shift gives 4.87 eV.

F2-5, an ordering of polymorph F2, has 64 atoms in the cell that was calculated.
Relaxed:
P1; a 8.856, b 15.734, c 17.555, α 113.0, β 104.5, γ 90.4
K 0.853 0.344 0.224
K 0.348 0.324 0.204
K 0.896 0.812 0.297
K 0.882 0.335 0.753
K 0.625 0.567 0.750
K 0.367 0.340 0.743
K 0.759 0.507 0.027
K 0.505 0.137 0.506
K 0.137 0.075 0.255
K 0.386 0.790 0.279
K 0.630 0.063 0.250
K 0.877 0.795 0.749
K 0.619 0.066 0.750
K 0.367 0.794 0.750
K 0.746 0.993 0.999
K 0.476 0.624 0.473
Ca 0.765 0.369 0.486
Pb 0.257 0.558 0.022
Pb 0.458 0.240 0.973
Pb 0.232 0.892 0.527
Pb 0.791 0.890 0.528
Pb 0.015 0.241 0.970
Pb 0.971 0.570 0.478
Pb 0.245 0.056 0.001
Pb 0.471 0.761 0.015
Pb 0.192 0.375 0.487
Pb 0.040 0.761 0.016
Pb 0.996 0.076 0.498
Br 0.934 0.548 0.895
Br 0.183 0.715 0.386
Br 0.654 0.454 0.360
Br 0.185 0.452 0.356
Br 0.060 0.418 0.111
Br 0.565 0.839 0.638
Br 0.547 0.419 0.114
Br 0.055 0.676 0.144
Br 0.584 0.678 0.143
Br 0.059 0.815 0.618
Br 0.308 0.582 0.609
Br 0.781 0.583 0.605
Br 0.455 0.550 0.894
Br 0.672 0.294 0.859
Br 0.693 0.713 0.386
Br 0.197 0.318 0.880
Br 0.934 0.018 0.866
Br 0.466 0.229 0.366
Br 0.662 0.971 0.384
Br 0.218 0.974 0.384
Br 0.319 0.920 0.141
Br 0.586 0.357 0.615
Br 0.835 0.915 0.150
Br 0.028 0.163 0.117
Br 0.579 0.160 0.117
Br 0.035 0.317 0.605
Br 0.308 0.117 0.636
Br 0.825 0.112 0.637
Br 0.422 0.017 0.866
Br 0.687 0.777 0.876
Br 0.927 0.213 0.362
Br 0.193 0.813 0.893
O 0.977 0.436 0.485
O 0.252 0.201 0.008
O 0.993 0.931 0.490
O 0.256 0.694 0.016
K has 6 to 8 Br/O at 3.05–3.69 Å; Ca has 5 Br/O at 2.15–3.14 Å (uncounted ones from 3.17); Pb has 4 or 5 Br/O at 2.14–3.27 Å (uncounted ones from 3.26).
By those neighbours, the K polyhedra share corners, edges and faces with one another and form a three-dimensional network; no two Ca share an anion; the Pb polyhedra share edges and faces with one another and form isolated groups. All the bonds between cations and anions together form a three-dimensional network.
Volume 33.84 Å³/atom. Energy +14.1 meV/atom above DFT's lowest, where the learned potential had +10.5 above its own lowest of these.
On the final k-mesh, 3×2×2, the largest force is 0.008 eV/Å.
The gap is 3.69 eV, and the smallest direct one 3.71 eV.
The valence top lies at k = (0.333, 0.500, 0.500) in the calculated cell's axes, and is 55% Br p, 19% O p, 18% Pb s and 5% Pb p. Its inverse masses along x, y and z are 0.07, 0.08 and 0.00 per electron mass.
The conduction bottom lies at k = (0.000, 0.000, 0.500) in the calculated cell's axes, and is 55% Pb p, 15% Br p, 10% Br s, 8% K s and 5% O p. Its inverse masses along x, y and z are 0.97, 0.36 and 0.28 per electron mass.
The relaxation and the bands in r²SCAN+rVV10 took 15972 s on 16 CPU cores (AMD EPYC).
In our DFT code, on that code's own k-mesh, r²SCAN without rVV10 gives a gap of 3.78 eV and the hybrid with 28.9% exact exchange 5.47 eV. That share is 1/ε∞, with ε∞ = 3.46 from r²SCAN's linear response for F1-1, since this one's own ε∞ wasn't calculated. Adding the shift gives 5.39 eV.

F3-1, one ordering of polymorph F3, has 64 atoms in the cell that was calculated.
Its relaxation, from the learned potential's structure, with the volume in Å³/atom, the pressure in GPa, the largest force in eV/Å and the energy in meV/atom above the last step's:
32.466 +0.49 0.327 +1.33
33.120 +0.15 0.324 +1.43
32.762 0.00 0.043 +0.05
32.739 +0.01 0.058 +0.05
32.758 +0.04 0.006 0.00
Relaxed:
P1; a 8.321, b 16.256, c 16.290, α 81.5, β 78.0, γ 78.1
K 0.750 0.104 0.915
K 0.201 0.113 0.523
K 0.821 0.568 0.828
K 0.420 0.411 0.880
K 0.808 0.799 0.602
K 0.193 0.497 0.143
K 0.815 0.035 0.413
K 0.024 0.536 0.561
K 0.224 0.899 0.721
K 0.679 0.653 0.093
K 0.398 0.185 0.193
K 0.694 0.833 0.859
K 0.227 0.695 0.926
K 0.676 0.078 0.657
K 0.366 0.863 0.438
K 0.833 0.393 0.072
Ca 0.212 0.970 0.977
Pb 0.839 0.906 0.146
Pb 0.265 0.363 0.383
Pb 0.861 0.674 0.312
Pb 0.173 0.188 0.865
Pb 0.361 0.618 0.640
Pb 0.722 0.335 0.357
Pb 0.261 0.909 0.191
Pb 0.485 0.393 0.573
Pb 0.478 0.558 0.413
Pb 0.011 0.126 0.100
Pb 0.843 0.300 0.683
Br 0.967 0.899 0.926
Br 0.824 0.444 0.466
Br 0.787 0.523 0.243
Br 0.446 0.029 0.066
Br 0.498 0.375 0.220
Br 0.710 0.051 0.235
Br 0.437 0.004 0.819
Br 0.539 0.239 0.772
Br 0.521 0.734 0.761
Br 0.881 0.329 0.847
Br 0.484 0.195 0.392
Br 0.950 0.846 0.316
Br 0.005 0.118 0.730
Br 0.189 0.481 0.736
Br 0.201 0.034 0.313
Br 0.186 0.556 0.333
Br 0.060 0.311 0.230
Br 0.546 0.765 0.265
Br 0.026 0.731 0.757
Br 0.670 0.489 0.696
Br 0.662 0.686 0.500
Br 0.219 0.274 0.003
Br 0.020 0.712 0.134
Br 0.190 0.310 0.582
Br 0.416 0.806 0.021
Br 0.825 0.210 0.512
Br 0.166 0.711 0.503
Br 0.706 0.227 0.053
Br 0.021 0.544 0.980
Br 0.514 0.962 0.559
Br 0.012 0.952 0.569
Br 0.521 0.537 0.992
O 0.373 0.525 0.547
O 0.064 0.099 0.965
O 0.472 0.409 0.428
O 0.066 0.965 0.111
K has 5 to 8 Br/O at 2.84–3.82 Å (uncounted ones from 3.87); Ca has 6 Br/O at 2.21–3.03 Å; Pb has 4 to 7 Br/O at 2.19–3.40 Å (uncounted ones from 3.32).
By those neighbours, the K polyhedra share corners, edges and faces with one another and form a three-dimensional network; no two Ca share an anion; the Pb polyhedra share corners, edges and faces with one another and form sheets. All the bonds between cations and anions together form a three-dimensional network.

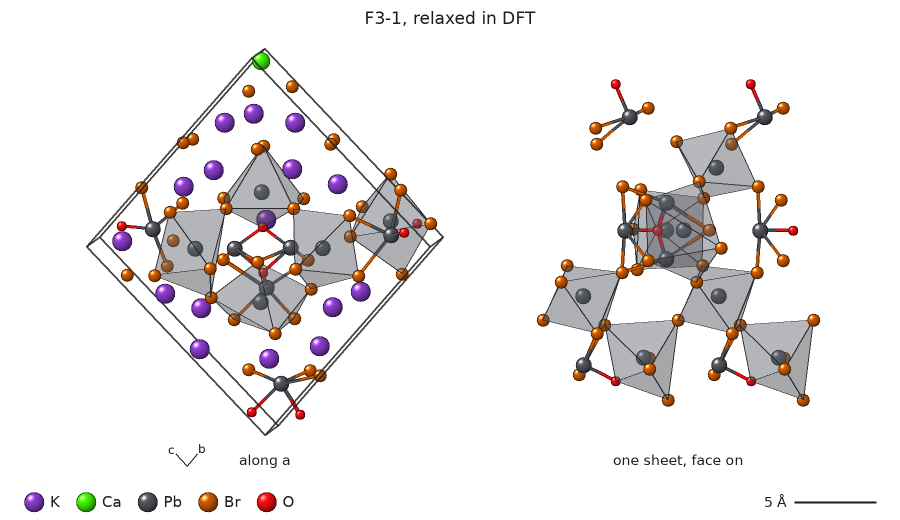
F3-1, relaxed in DFT, seen along a (left) and as one sheet, face on (right), with its conventional cell outlined. Polyhedra are drawn round Pb where four to nine neighbours enclose it, and the bonds of K and Ca are left out.

Volume 32.76 Å³/atom. Energy +10.8 meV/atom above DFT's lowest, where the learned potential had +10.0 above its own lowest of these.
On the final k-mesh, 3×2×2, the largest force is 0.011 eV/Å.
The gap is 3.34 eV, and the smallest direct one 3.44 eV.
The valence top lies at k = (0.333, 0.500, 0.000) in the calculated cell's axes, and is 59% Br p, 19% Pb s and 18% O p. Its inverse masses along x, y and z are 0.56, 0.13 and 0.51 per electron mass.
The conduction bottom lies at k = (0.000, 0.000, 0.000) in the calculated cell's axes, and is 61% Pb p, 18% Br p, 6% Br s, 3% O s and 3% Br d. Its inverse masses along x, y and z are 1.33, 0.48 and 0.55 per electron mass.
The relaxation and the bands in r²SCAN+rVV10 took 14498 s on 16 CPU cores (AMD EPYC).
In our DFT code, on that code's own k-mesh, r²SCAN without rVV10 gives a gap of 3.35 eV and the hybrid with 28.9% exact exchange 5.02 eV. That share is 1/ε∞, with ε∞ = 3.46 from r²SCAN's linear response for F1-1, since this one's own ε∞ wasn't calculated. Adding the shift gives 5.01 eV.
The density of states per eV and atom, smeared by 0.1 eV, against the energy in eV from the valence top. An orbital's share counts only what lies in the atoms' spheres. Energies with no states are left out. Columns: total, O p, K s, K d, Br p, Pb s, Pb p.
-7.6: 0.06 0.00 0.00 0.00 0.00 0.03 0.00
-7.4: 0.26 0.01 0.00 0.00 0.01 0.14 0.00
-7.2: 0.37 0.03 0.00 0.00 0.01 0.21 0.00
-7.0: 0.30 0.02 0.00 0.00 0.01 0.17 0.00
-6.8: 0.30 0.01 0.00 0.00 0.01 0.17 0.00
-6.6: 0.11 0.00 0.00 0.00 0.01 0.06 0.00
-6.4: 0.10 0.00 0.00 0.00 0.00 0.05 0.00
-6.2: 0.10 0.00 0.00 0.00 0.00 0.06 0.00
-6.0: 0.10 0.00 0.00 0.00 0.01 0.06 0.00
-3.4: 0.10 0.01 0.00 0.00 0.03 0.00 0.01
-3.2: 0.34 0.05 0.00 0.00 0.10 0.00 0.03
-3.0: 0.52 0.07 0.00 0.00 0.16 0.00 0.04
-2.8: 0.50 0.05 0.00 0.00 0.17 0.00 0.03
-2.6: 0.63 0.05 0.00 0.00 0.24 0.00 0.04
-2.4: 0.78 0.05 0.01 0.00 0.32 0.00 0.04
-2.2: 0.85 0.05 0.01 0.00 0.37 0.00 0.03
-2.0: 0.95 0.05 0.01 0.00 0.44 0.00 0.02
-1.8: 1.27 0.07 0.01 0.00 0.60 0.01 0.02
-1.6: 1.50 0.08 0.01 0.01 0.74 0.01 0.02
-1.4: 1.69 0.09 0.01 0.01 0.86 0.01 0.01
-1.2: 1.86 0.10 0.01 0.01 0.97 0.02 0.01
-1.0: 1.82 0.08 0.01 0.01 0.98 0.02 0.01
-0.8: 1.54 0.06 0.00 0.01 0.85 0.02 0.01
-0.6: 1.06 0.05 0.00 0.01 0.58 0.04 0.01
-0.4: 0.77 0.07 0.00 0.00 0.37 0.07 0.02
-0.2: 0.49 0.06 0.00 0.00 0.22 0.06 0.01
0.0: 0.19 0.02 0.00 0.00 0.08 0.03 0.00
0.2: 0.01 0.00 0.00 0.00 0.00 0.00 0.00
3.2: 0.01 0.00 0.00 0.00 0.00 0.00 0.00
3.4: 0.07 0.00 0.00 0.00 0.01 0.00 0.02
3.6: 0.24 0.00 0.00 0.00 0.02 0.00 0.07
3.8: 0.42 0.01 0.00 0.00 0.04 0.00 0.13
4.0: 0.48 0.01 0.00 0.00 0.05 0.00 0.15
4.2: 0.34 0.00 0.00 0.00 0.03 0.00 0.10
4.4: 0.41 0.01 0.01 0.00 0.04 0.00 0.12
4.6: 0.48 0.01 0.01 0.00 0.05 0.00 0.15
4.8: 0.52 0.01 0.01 0.01 0.06 0.00 0.15
5.0: 0.50 0.01 0.01 0.01 0.05 0.00 0.14
5.2: 0.40 0.01 0.02 0.01 0.04 0.00 0.10
5.4: 0.36 0.01 0.02 0.01 0.03 0.00 0.07
5.6: 0.37 0.01 0.02 0.01 0.03 0.00 0.06
5.8: 0.44 0.01 0.02 0.02 0.03 0.00 0.06
6.0: 0.46 0.01 0.03 0.02 0.03 0.00 0.05
6.2: 0.44 0.02 0.03 0.02 0.03 0.01 0.05
6.4: 0.46 0.02 0.03 0.02 0.03 0.01 0.04
6.6: 0.43 0.01 0.03 0.03 0.02 0.00 0.03
6.8: 0.53 0.01 0.05 0.05 0.03 0.00 0.03
7.0: 0.55 0.01 0.05 0.06 0.03 0.00 0.02
7.2: 0.69 0.01 0.06 0.08 0.04 0.00 0.02
7.4: 0.77 0.01 0.07 0.10 0.04 0.00 0.02

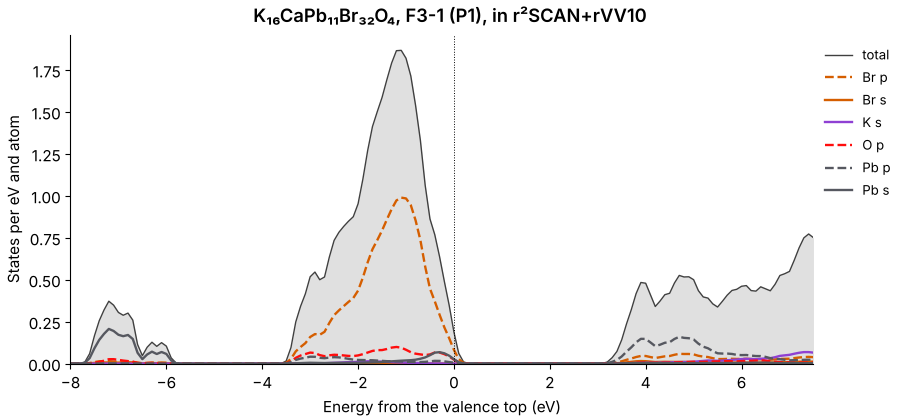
Density of states of F3-1, smeared by 0.1 eV. The gap on the k-mesh is 3.34 eV. The valence top has most weight on Br p, and the conduction bottom on Pb p. No bands along a path were calculated for this cell of 64 atoms.

F3-15, an ordering of polymorph F3, has 64 atoms in the cell that was calculated.
Its relaxation, from the learned potential's structure, with the volume in Å³/atom, the pressure in GPa, the largest force in eV/Å and the energy in meV/atom above the last step's:
32.141 +0.49 0.337 +1.28
32.788 +0.16 0.328 +1.40
32.409 +0.01 0.037 0.00
Relaxed:
P1; a 8.287, b 16.136, c 16.261, α 82.4, β 78.0, γ 78.4
K 0.855 0.667 0.314
K 0.725 0.099 0.899
K 0.201 0.120 0.532
K 0.809 0.561 0.828
K 0.425 0.414 0.865
K 0.778 0.813 0.638
K 0.192 0.460 0.131
K 0.841 0.030 0.418
K 0.008 0.543 0.562
K 0.239 0.909 0.730
K 0.529 0.639 0.157
K 0.677 0.797 0.924
K 0.845 0.305 0.681
K 0.693 0.083 0.654
K 0.361 0.864 0.444
K 0.817 0.393 0.057
Ca 0.276 0.912 0.184
Pb 0.869 0.907 0.133
Pb 0.263 0.374 0.375
Pb 0.149 0.221 0.867
Pb 0.354 0.626 0.634
Pb 0.729 0.341 0.350
Pb 0.475 0.399 0.572
Pb 0.238 0.979 0.961
Pb 0.485 0.561 0.407
Pb 0.042 0.126 0.103
Pb 0.438 0.172 0.207
Pb 0.184 0.687 0.937
Br 0.962 0.909 0.922
Br 0.831 0.458 0.450
Br 0.801 0.498 0.225
Br 0.492 0.017 0.071
Br 0.507 0.356 0.206
Br 0.731 0.045 0.244
Br 0.566 0.961 0.804
Br 0.515 0.234 0.770
Br 0.488 0.726 0.792
Br 0.828 0.351 0.869
Br 0.472 0.197 0.383
Br 0.009 0.837 0.287
Br 0.045 0.117 0.742
Br 0.185 0.475 0.725
Br 0.229 0.034 0.308
Br 0.224 0.562 0.296
Br 0.090 0.280 0.249
Br 0.535 0.800 0.260
Br 0.010 0.725 0.785
Br 0.655 0.499 0.686
Br 0.638 0.698 0.511
Br 0.237 0.288 0.015
Br 0.893 0.714 0.082
Br 0.186 0.322 0.563
Br 0.328 0.788 0.057
Br 0.822 0.217 0.504
Br 0.130 0.720 0.514
Br 0.722 0.203 0.056
Br 0.063 0.527 0.957
Br 0.521 0.970 0.555
Br 0.026 0.954 0.575
Br 0.492 0.550 0.995
O 0.368 0.533 0.539
O 0.108 0.114 0.964
O 0.478 0.416 0.419
O 0.090 0.978 0.101
K has 6 or 7 Br/O at 2.90–3.76 Å (uncounted ones from 3.62); Ca has 6 Br/O at 2.27–2.97 Å; Pb has 4 to 7 Br/O at 2.18–3.46 Å (uncounted ones from 3.36).
By those neighbours, the K polyhedra share corners, edges and faces with one another and form a three-dimensional network; no two Ca share an anion; the Pb polyhedra share corners, edges and faces with one another and form chains. All the bonds between cations and anions together form a three-dimensional network.

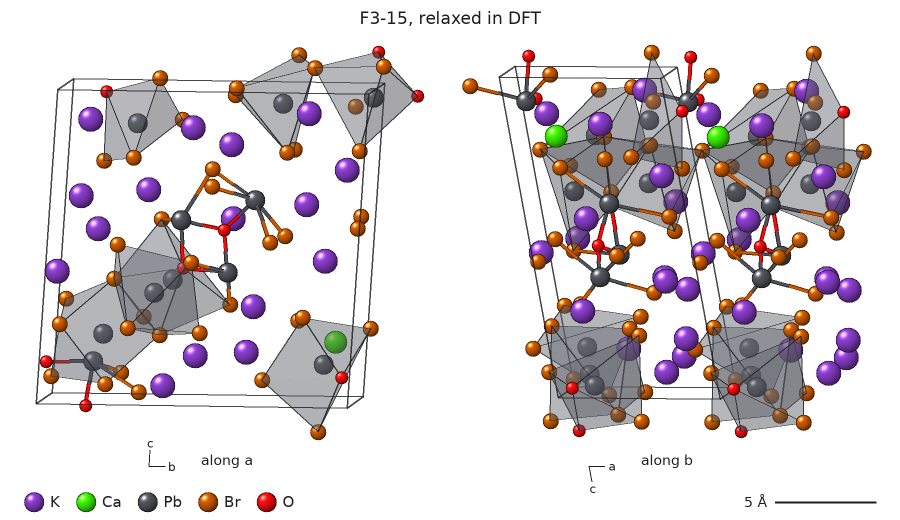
F3-15, relaxed in DFT, seen along a (left) and along b (right), with its conventional cell outlined. Polyhedra are drawn round Pb where four to nine neighbours enclose it, and the bonds of K and Ca are left out.

Volume 32.41 Å³/atom. Energy +11.9 meV/atom above DFT's lowest, where the learned potential had +12.3 above its own lowest of these.
On the final k-mesh, 3×2×2, the largest force is 0.040 eV/Å.
The gap is 3.40 eV, and direct to within 0.005 eV.
The valence top lies at k = (0.333, 0.500, 0.000) in the calculated cell's axes, and is 50% Br p, 22% O p, 21% Pb s and 5% Pb p. Its inverse masses along x, y and z are 0.03, 0.09 and 0.03 per electron mass.
The conduction bottom lies at k = (0.333, 0.500, 0.500) in the calculated cell's axes, and is 61% Pb p, 21% Br p, 6% Br s, 3% Br d and 3% Pb s. Its inverse masses along x, y and z are 0.46, 0.02 and 0.08 per electron mass.
The relaxation and the bands in r²SCAN+rVV10 took 14173 s on 16 CPU cores (AMD EPYC).
In our DFT code, on that code's own k-mesh, r²SCAN without rVV10 gives a gap of 3.40 eV and the hybrid with 28.9% exact exchange 5.09 eV. That share is 1/ε∞, with ε∞ = 3.46 from r²SCAN's linear response for F1-1, since this one's own ε∞ wasn't calculated. Adding the shift gives 5.08 eV.
The density of states per eV and atom, smeared by 0.1 eV, against the energy in eV from the valence top. An orbital's share counts only what lies in the atoms' spheres. Energies with no states are left out. Columns: total, O p, K s, K d, Ca d, Br p, Pb s, Pb p.
-7.6: 0.03 0.00 0.00 0.00 0.00 0.00 0.02 0.00
-7.4: 0.30 0.02 0.00 0.00 0.00 0.01 0.17 0.00
-7.2: 0.48 0.03 0.00 0.00 0.00 0.02 0.27 0.00
-7.0: 0.29 0.02 0.00 0.00 0.00 0.01 0.16 0.00
-6.8: 0.27 0.01 0.00 0.00 0.00 0.01 0.16 0.00
-6.6: 0.03 0.00 0.00 0.00 0.00 0.00 0.01 0.00
-6.4: 0.02 0.00 0.00 0.00 0.00 0.00 0.01 0.00
-6.2: 0.18 0.00 0.00 0.00 0.00 0.01 0.10 0.00
-6.0: 0.12 0.00 0.00 0.00 0.00 0.01 0.06 0.00
-3.6: 0.01 0.00 0.00 0.00 0.00 0.00 0.00 0.00
-3.4: 0.22 0.04 0.00 0.00 0.00 0.06 0.00 0.02
-3.2: 0.40 0.07 0.00 0.00 0.00 0.10 0.00 0.03
-3.0: 0.36 0.05 0.00 0.00 0.00 0.11 0.00 0.03
-2.8: 0.61 0.05 0.00 0.00 0.00 0.22 0.00 0.04
-2.6: 0.70 0.04 0.00 0.00 0.00 0.28 0.00 0.04
-2.4: 0.77 0.04 0.01 0.00 0.00 0.32 0.00 0.03
-2.2: 0.82 0.05 0.01 0.00 0.00 0.36 0.00 0.03
-2.0: 1.07 0.06 0.01 0.00 0.00 0.48 0.01 0.03
-1.8: 1.28 0.08 0.01 0.00 0.00 0.60 0.01 0.02
-1.6: 1.52 0.08 0.01 0.01 0.00 0.75 0.01 0.02
-1.4: 1.75 0.09 0.01 0.01 0.00 0.90 0.01 0.01
-1.2: 1.92 0.07 0.01 0.01 0.00 1.04 0.01 0.01
-1.0: 1.92 0.06 0.00 0.01 0.00 1.07 0.02 0.01
-0.8: 1.39 0.05 0.00 0.01 0.00 0.78 0.03 0.01
-0.6: 0.92 0.05 0.00 0.00 0.00 0.49 0.05 0.01
-0.4: 0.65 0.06 0.00 0.00 0.00 0.31 0.06 0.01
-0.2: 0.35 0.04 0.00 0.00 0.00 0.15 0.05 0.01
0.0: 0.17 0.03 0.00 0.00 0.00 0.07 0.03 0.01
0.2: 0.01 0.00 0.00 0.00 0.00 0.01 0.00 0.00
3.2: 0.01 0.00 0.00 0.00 0.00 0.00 0.00 0.00
3.4: 0.10 0.00 0.00 0.00 0.00 0.01 0.00 0.03
3.6: 0.13 0.00 0.00 0.00 0.00 0.01 0.00 0.04
3.8: 0.35 0.00 0.01 0.00 0.00 0.03 0.00 0.11
4.0: 0.46 0.00 0.01 0.00 0.00 0.04 0.00 0.14
4.2: 0.59 0.01 0.01 0.01 0.00 0.06 0.00 0.18
4.4: 0.64 0.01 0.01 0.01 0.00 0.07 0.00 0.20
4.6: 0.56 0.01 0.01 0.01 0.00 0.06 0.00 0.18
4.8: 0.51 0.01 0.01 0.01 0.00 0.06 0.00 0.16
5.0: 0.30 0.01 0.01 0.00 0.00 0.03 0.00 0.09
5.2: 0.19 0.01 0.01 0.00 0.00 0.02 0.00 0.05
5.4: 0.32 0.02 0.01 0.01 0.01 0.02 0.00 0.06
5.6: 0.35 0.02 0.02 0.01 0.02 0.02 0.01 0.05
5.8: 0.41 0.02 0.02 0.01 0.04 0.02 0.01 0.05
6.0: 0.48 0.02 0.03 0.02 0.06 0.03 0.01 0.04
6.2: 0.54 0.02 0.03 0.03 0.06 0.03 0.01 0.05
6.4: 0.41 0.01 0.03 0.03 0.02 0.02 0.01 0.04
6.6: 0.48 0.01 0.04 0.04 0.02 0.03 0.00 0.03
6.8: 0.61 0.01 0.06 0.07 0.02 0.03 0.00 0.02
7.0: 0.69 0.01 0.07 0.09 0.03 0.04 0.00 0.02
7.2: 0.76 0.01 0.07 0.10 0.03 0.04 0.00 0.02
7.4: 0.77 0.00 0.07 0.11 0.03 0.04 0.00 0.02

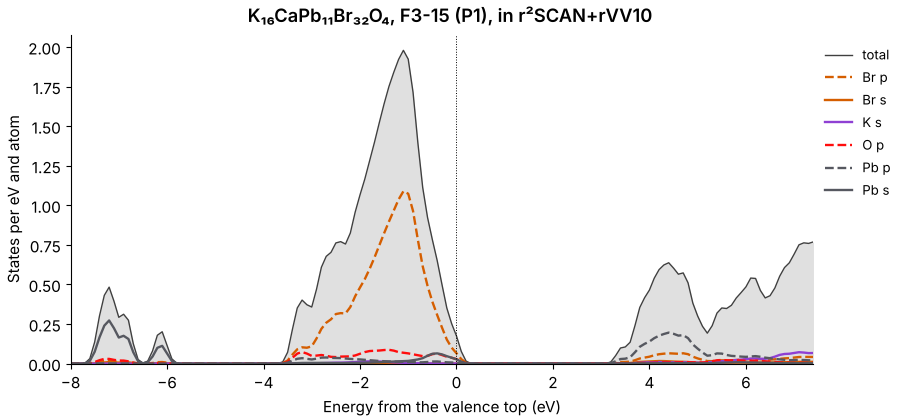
Density of states of F3-15, smeared by 0.1 eV. The gap on the k-mesh is 3.40 eV. The valence top has most weight on Br p, and the conduction bottom on Pb p. No bands along a path were calculated for this cell of 64 atoms.

F3-219, an ordering of polymorph F3, has 64 atoms in the cell that was calculated.
Relaxed:
P1; a 8.338, b 16.035, c 16.370, α 81.5, β 77.5, γ 78.2
K 0.176 0.863 0.107
K 0.126 0.662 0.313
K 0.790 0.481 0.888
K 0.187 0.166 0.433
K 0.543 0.114 0.607
K 0.199 0.396 0.203
K 0.969 0.423 0.478
K 0.782 0.282 0.105
K 0.361 0.890 0.346
K 0.604 0.807 0.812
K 0.316 0.134 0.163
K 0.149 0.332 0.700
K 0.783 0.071 0.306
K 0.326 0.350 0.918
K 0.660 0.568 0.148
K 0.170 0.939 0.620
Ca 0.784 0.032 0.021
Pb 0.722 0.614 0.637
Pb 0.827 0.147 0.799
Pb 0.205 0.091 0.898
Pb 0.641 0.349 0.388
Pb 0.267 0.648 0.659
Pb 0.745 0.813 0.079
Pb 0.503 0.423 0.612
Pb 0.523 0.580 0.440
Pb 0.004 0.900 0.876
Pb 0.854 0.848 0.489
Pb 0.176 0.600 0.968
Br 0.031 0.079 0.095
Br 0.163 0.529 0.561
Br 0.208 0.752 0.477
Br 0.525 0.945 0.974
Br 0.497 0.785 0.625
Br 0.285 0.766 0.944
Br 0.565 0.194 0.001
Br 0.446 0.216 0.775
Br 0.488 0.232 0.265
Br 0.115 0.147 0.664
Br 0.505 0.609 0.805
Br 0.026 0.663 0.134
Br 0.990 0.270 0.898
Br 0.805 0.247 0.525
Br 0.828 0.689 0.941
Br 0.802 0.670 0.449
Br 0.925 0.783 0.671
Br 0.444 0.741 0.220
Br 0.988 0.236 0.269
Br 0.337 0.298 0.507
Br 0.377 0.486 0.312
Br 0.780 0.000 0.734
Br 0.965 0.867 0.302
Br 0.785 0.416 0.697
Br 0.604 0.976 0.189
Br 0.157 0.503 0.797
Br 0.852 0.494 0.302
Br 0.326 0.963 0.778
Br 0.996 0.006 0.463
Br 0.466 0.467 0.038
Br 0.991 0.443 0.047
Br 0.506 0.996 0.465
O 0.625 0.445 0.481
O 0.960 0.049 0.893
O 0.514 0.571 0.592
O 0.920 0.898 0.016
K has 5 to 8 Br/O at 2.78–3.82 Å; Ca has 6 Br/O at 2.21–3.07 Å; Pb has 4 to 7 Br/O at 2.18–3.44 Å (uncounted ones from 3.35).
By those neighbours, the K polyhedra share corners, edges and faces with one another and form a three-dimensional network; no two Ca share an anion; the Pb polyhedra share corners, edges and faces with one another and form chains. All the bonds between cations and anions together form a three-dimensional network.
Volume 32.48 Å³/atom. Energy +18.3 meV/atom above DFT's lowest, where the learned potential had +19.4 above its own lowest of these.
On the final k-mesh, 3×2×2, the largest force is 0.021 eV/Å.
The gap is 3.40 eV, and the smallest direct one 3.41 eV.
The valence top lies at k = (0.333, 0.000, 0.000) in the calculated cell's axes, and is 66% Br p, 17% Pb s and 12% O p. Its inverse masses along x, y and z are 0.12, 0.15 and 0.02 per electron mass.
The conduction bottom lies at k = (0.000, 0.000, 0.000) in the calculated cell's axes, and is 66% Pb p, 16% Br p, 7% Br s and 3% Br d. Its inverse masses along x, y and z are 0.43, 0.27 and 0.58 per electron mass.
The relaxation and the bands in r²SCAN+rVV10 took 39518 s on 16 CPU cores (AMD EPYC).
In our DFT code, on that code's own k-mesh, r²SCAN without rVV10 gives a gap of 3.42 eV and the hybrid with 28.9% exact exchange 5.12 eV. That share is 1/ε∞, with ε∞ = 3.46 from r²SCAN's linear response for F1-1, since this one's own ε∞ wasn't calculated. Adding the shift gives 5.11 eV.

F3-36, an ordering of polymorph F3, has 64 atoms in the cell that was calculated.
Relaxed:
P1; a 8.312, b 16.309, c 16.348, α 82.2, β 77.7, γ 76.9
K 0.734 0.104 0.908
K 0.208 0.114 0.516
K 0.810 0.572 0.830
K 0.401 0.413 0.879
K 0.794 0.806 0.614
K 0.191 0.494 0.144
K 0.829 0.032 0.411
K 0.016 0.541 0.562
K 0.214 0.907 0.723
K 0.676 0.633 0.097
K 0.405 0.178 0.193
K 0.655 0.831 0.882
K 0.211 0.692 0.932
K 0.679 0.089 0.643
K 0.358 0.864 0.443
K 0.842 0.382 0.064
Ca 0.272 0.904 0.186
Pb 0.848 0.906 0.142
Pb 0.270 0.367 0.382
Pb 0.855 0.680 0.311
Pb 0.186 0.181 0.862
Pb 0.350 0.623 0.643
Pb 0.729 0.342 0.353
Pb 0.486 0.397 0.571
Pb 0.219 0.960 0.969
Pb 0.471 0.564 0.415
Pb 0.023 0.118 0.101
Pb 0.848 0.304 0.684
Br 0.934 0.900 0.933
Br 0.820 0.448 0.469
Br 0.787 0.522 0.251
Br 0.471 0.012 0.067
Br 0.505 0.377 0.217
Br 0.727 0.050 0.236
Br 0.485 0.015 0.808
Br 0.536 0.249 0.764
Br 0.499 0.740 0.770
Br 0.889 0.328 0.849
Br 0.492 0.200 0.390
Br 0.992 0.839 0.303
Br 0.011 0.119 0.727
Br 0.179 0.487 0.734
Br 0.217 0.025 0.308
Br 0.178 0.563 0.332
Br 0.064 0.310 0.224
Br 0.532 0.785 0.265
Br 0.005 0.736 0.767
Br 0.664 0.491 0.699
Br 0.656 0.691 0.502
Br 0.241 0.262 0.999
Br 0.991 0.704 0.131
Br 0.194 0.313 0.578
Br 0.397 0.782 0.053
Br 0.837 0.217 0.505
Br 0.153 0.715 0.510
Br 0.715 0.217 0.053
Br 0.023 0.533 0.979
Br 0.516 0.966 0.556
Br 0.014 0.955 0.568
Br 0.517 0.530 0.990
O 0.369 0.530 0.549
O 0.075 0.094 0.963
O 0.471 0.415 0.427
O 0.078 0.963 0.106
K has 5 to 8 Br/O at 2.87–3.73 Å (uncounted ones from 3.77); Ca has 6 Br/O at 2.25–3.00 Å; Pb has 4 to 7 Br/O at 2.19–3.44 Å (uncounted ones from 3.36).
By those neighbours, the K polyhedra share corners, edges and faces with one another and form a three-dimensional network; no two Ca share an anion; the Pb polyhedra share corners, edges and faces with one another and form sheets. All the bonds between cations and anions together form a three-dimensional network.
Volume 32.81 Å³/atom. Energy +15.3 meV/atom above DFT's lowest, where the learned potential had +13.8 above its own lowest of these.
On the final k-mesh, 3×2×2, the largest force is 0.021 eV/Å.
The gap is 3.41 eV, and direct.
The valence top lies at k = (0.000, 0.000, 0.000) in the calculated cell's axes, and is 45% Br p, 26% O p, 22% Pb s and 5% Pb p. Its inverse masses along x, y and z are 0.19, 0.03 and 0.01 per electron mass.
The conduction bottom lies at k = (0.000, 0.000, 0.000) in the calculated cell's axes, and is 61% Pb p, 18% Br p, 6% Br s, 4% O s and 3% Br d. Its inverse masses along x, y and z are 0.94, 0.24 and 0.50 per electron mass.
The relaxation and the bands in r²SCAN+rVV10 took 20611 s on 16 CPU cores (Intel(R) Xeon(R) Processor @ 2.80GHz), not counting earlier runs of it.
In our DFT code, on that code's own k-mesh, r²SCAN without rVV10 gives a gap of 3.43 eV and the hybrid with 28.9% exact exchange 5.11 eV. That share is 1/ε∞, with ε∞ = 3.46 from r²SCAN's linear response for F1-1, since this one's own ε∞ wasn't calculated. Adding the shift gives 5.09 eV.

S1656, an ordered state, has 64 atoms in the cell that was calculated.
Relaxed:
P1; a 8.028, b 15.898, c 16.243, α 88.9, β 90.0, γ 89.9
K 0.754 0.249 0.143
K 0.750 0.739 0.653
K 0.253 0.257 0.146
K 0.249 0.749 0.648
K 0.255 0.004 0.150
K 0.242 0.492 0.649
K 0.763 0.504 0.144
K 0.748 0.992 0.649
K 0.748 0.250 0.649
K 0.756 0.758 0.151
K 0.247 0.239 0.651
K 0.255 0.750 0.152
K 0.753 0.001 0.381
K 0.745 0.494 0.877
K 0.256 0.498 0.379
K 0.250 0.995 0.881
Ca 0.251 0.390 0.885
Pb 0.248 0.997 0.562
Pb 0.754 0.004 0.061
Pb 0.739 0.496 0.559
Pb 0.266 0.513 0.060
Pb 0.251 0.863 0.388
Pb 0.750 0.135 0.880
Pb 0.748 0.636 0.384
Pb 0.753 0.864 0.891
Pb 0.251 0.134 0.384
Pb 0.257 0.650 0.883
Pb 0.748 0.365 0.383
Br 0.496 0.364 0.763
Br 0.500 0.621 0.254
Br 0.003 0.110 0.754
Br 0.998 0.881 0.260
Br 0.008 0.625 0.528
Br 0.485 0.131 0.023
Br 0.516 0.867 0.529
Br 0.003 0.377 0.019
Br 0.536 0.637 0.022
Br 0.981 0.126 0.523
Br 0.025 0.877 0.029
Br 0.475 0.366 0.523
Br 0.500 0.611 0.754
Br 0.502 0.381 0.250
Br 0.007 0.870 0.761
Br 0.998 0.122 0.255
Br 0.999 0.613 0.762
Br 0.008 0.379 0.257
Br 0.495 0.868 0.764
Br 0.509 0.124 0.257
Br 0.485 0.875 0.030
Br 0.517 0.126 0.525
Br 0.997 0.640 0.028
Br 0.009 0.368 0.528
Br 0.009 0.622 0.261
Br 0.494 0.110 0.756
Br 0.509 0.880 0.262
Br 0.998 0.363 0.767
Br 0.510 0.371 0.014
Br 0.472 0.625 0.521
Br 0.018 0.134 0.022
Br 0.981 0.868 0.527
O 0.753 0.001 0.923
O 0.744 0.499 0.421
O 0.260 0.519 0.924
O 0.251 0.998 0.423
K has 8 Br at 3.27–3.97 Å (uncounted ones from 3.98, among them O); Ca has 5 Br/O at 2.15–2.96 Å; Pb has 5 Br/O at 2.19–3.18 Å.
By those neighbours, the K polyhedra share corners, edges and faces with one another and form a three-dimensional network; no two Ca share an anion; the Pb polyhedra share corners and faces with one another and form isolated groups. All the bonds between cations and anions together form a three-dimensional network.
Volume 32.39 Å³/atom. Energy +23.7 meV/atom above DFT's lowest, where the learned potential had +23.5 above its own lowest of these.
On the final k-mesh, 3×2×2, the largest force is 0.028 eV/Å.
The gap is 3.47 eV, and the smallest direct one 3.60 eV.
The valence top lies at k = (0.333, 0.000, 0.000) in the calculated cell's axes, and is 65% Br p, 20% Pb s, 9% O p and 5% Pb p. Its inverse masses along x, y and z are 0.70, 0.12 and 0.15 per electron mass.
The conduction bottom lies at k = (0.000, 0.000, 0.000) in the calculated cell's axes, and is 58% Pb p, 17% Br p, 10% Br s, 6% K s and 3% Br d. Its inverse masses along x, y and z are 3.34, 0.15 and 0.92 per electron mass.
The relaxation and the bands in r²SCAN+rVV10 took 10153 s on 16 CPU cores (AMD EPYC).
In our DFT code, on that code's own k-mesh, r²SCAN without rVV10 gives a gap of 3.52 eV and the hybrid with 28.9% exact exchange 5.16 eV. That share is 1/ε∞, with ε∞ = 3.46 from r²SCAN's linear response for F1-1, since this one's own ε∞ wasn't calculated. Adding the shift gives 5.11 eV.

S232, an ordered state, has 64 atoms in the cell that was calculated.
Its relaxation, from the learned potential's structure, with the volume in Å³/atom, the pressure in GPa, the largest force in eV/Å and the energy in meV/atom above the last step's:
33.101 +0.47 0.326 +1.15
33.767 +0.15 0.327 +1.27
33.364 +0.01 0.024 0.00
Relaxed:
P1; a 12.240, b 12.487, c 16.782, α 95.2, β 105.8, γ 116.7
K 0.027 0.729 0.177
K 0.891 0.326 0.399
K 0.285 0.154 0.272
K 0.931 0.990 0.877
K 0.516 0.095 0.612
K 0.026 0.381 0.675
K 0.143 0.730 0.459
K 0.781 0.972 0.582
K 0.538 0.995 0.351
K 0.261 0.167 0.765
K 0.941 0.995 0.366
K 0.533 0.109 0.113
K 0.976 0.322 0.175
K 0.143 0.722 0.968
K 0.775 0.929 0.067
K 0.468 0.960 0.834
Ca 0.276 0.351 0.538
Pb 0.693 0.542 0.350
Pb 0.627 0.489 0.565
Pb 0.427 0.569 0.413
Pb 0.472 0.676 0.649
Pb 0.713 0.586 0.874
Pb 0.615 0.496 0.074
Pb 0.252 0.347 0.037
Pb 0.419 0.575 0.915
Pb 0.043 0.736 0.704
Pb 0.826 0.295 0.879
Pb 0.468 0.684 0.156
Br 0.151 0.300 0.357
Br 0.312 0.906 0.169
Br 0.720 0.053 0.753
Br 0.891 0.569 0.513
Br 0.065 0.138 0.098
Br 0.458 0.826 0.516
Br 0.904 0.510 0.782
Br 0.165 0.930 0.857
Br 0.177 0.521 0.548
Br 0.402 0.444 0.725
Br 0.572 0.257 0.798
Br 0.775 0.765 0.686
Br 0.937 0.520 0.281
Br 0.743 0.197 0.529
Br 0.661 0.799 0.387
Br 0.409 0.232 0.496
Br 0.103 0.284 0.846
Br 0.238 0.923 0.645
Br 0.760 0.079 0.242
Br 0.936 0.805 0.998
Br 0.065 0.155 0.572
Br 0.460 0.818 0.017
Br 0.728 0.145 0.996
Br 0.155 0.926 0.353
Br 0.166 0.528 0.082
Br 0.411 0.446 0.227
Br 0.595 0.275 0.303
Br 0.758 0.753 0.194
Br 0.242 0.674 0.772
Br 0.838 0.485 0.008
Br 0.621 0.786 0.861
Br 0.405 0.237 0.983
O 0.455 0.531 0.548
O 0.596 0.557 0.956
O 0.439 0.537 0.052
O 0.580 0.516 0.435
K has 6 to 8 Br at 3.12–3.87 Å; Ca has 6 Br/O at 2.28–2.94 Å; Pb has 4 to 6 Br/O at 2.18–3.40 Å (uncounted ones from 3.31).
By those neighbours, the K polyhedra share corners, edges and faces with one another and form a three-dimensional network; no two Ca share an anion; the Pb polyhedra share corners, edges and faces with one another and form chains. All the bonds between cations and anions together form a three-dimensional network.

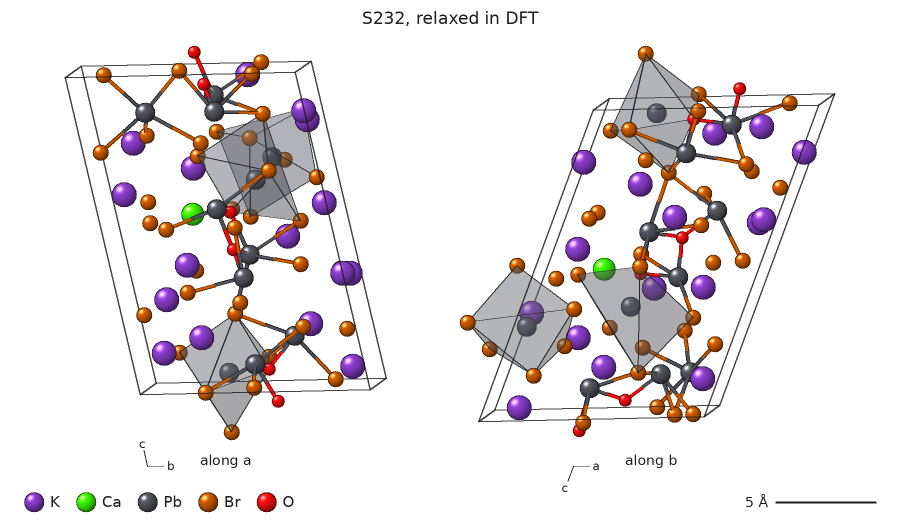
S232, relaxed in DFT, seen along a (left) and along b (right), with its conventional cell outlined. Polyhedra are drawn round Pb where four to nine neighbours enclose it, and the bonds of K and Ca are left out.

Volume 33.36 Å³/atom. Energy +13.1 meV/atom above DFT's lowest, where the learned potential had +10.2 above its own lowest of these.
On the final k-mesh, 3×2×2, the largest force is 0.028 eV/Å.
The gap is 3.68 eV, and the smallest direct one 3.69 eV.
The valence top lies at k = (0.333, 0.500, 0.500) in the calculated cell's axes, and is 63% Br p, 17% Pb s, 14% O p and 5% Pb p. Its inverse masses along x, y and z are 0.13, 0.19 and 0.06 per electron mass.
The conduction bottom lies at k = (0.000, 0.500, 0.500) in the calculated cell's axes, and is 63% Pb p, 20% Br p, 7% Br s and 4% Br d. Its inverse masses along x, y and z are 0.30, 0.28 and 0.01 per electron mass.
The relaxation and the bands in r²SCAN+rVV10 took 9509 s on 16 CPU cores (AMD EPYC).
In our DFT code, on that code's own k-mesh, r²SCAN without rVV10 gives a gap of 3.70 eV and the hybrid with 28.9% exact exchange 5.39 eV. That share is 1/ε∞, with ε∞ = 3.46 from r²SCAN's linear response for F1-1, since this one's own ε∞ wasn't calculated. Adding the shift gives 5.37 eV.
The density of states per eV and atom, smeared by 0.1 eV, against the energy in eV from the valence top. An orbital's share counts only what lies in the atoms' spheres. Energies with no states are left out. Columns: total, O p, K s, K d, Ca d, Br p, Pb s, Pb p.
-7.4: 0.15 0.01 0.00 0.00 0.00 0.01 0.08 0.00
-7.2: 0.47 0.03 0.00 0.00 0.00 0.02 0.26 0.00
-7.0: 0.45 0.03 0.00 0.00 0.00 0.02 0.25 0.00
-6.8: 0.24 0.01 0.00 0.00 0.00 0.01 0.14 0.00
-6.6: 0.09 0.00 0.00 0.00 0.00 0.00 0.05 0.00
-6.0: 0.07 0.00 0.00 0.00 0.00 0.00 0.04 0.00
-5.8: 0.22 0.00 0.00 0.00 0.00 0.01 0.12 0.00
-5.6: 0.02 0.00 0.00 0.00 0.00 0.00 0.01 0.00
-3.4: 0.12 0.02 0.00 0.00 0.00 0.03 0.00 0.01
-3.2: 0.31 0.06 0.00 0.00 0.00 0.07 0.00 0.03
-3.0: 0.41 0.07 0.00 0.00 0.00 0.11 0.00 0.03
-2.8: 0.43 0.04 0.00 0.00 0.00 0.15 0.00 0.03
-2.6: 0.62 0.03 0.00 0.00 0.00 0.25 0.00 0.04
-2.4: 0.70 0.04 0.00 0.00 0.00 0.29 0.00 0.03
-2.2: 0.82 0.04 0.01 0.00 0.00 0.35 0.00 0.03
-2.0: 0.98 0.05 0.01 0.00 0.00 0.44 0.00 0.03
-1.8: 1.19 0.07 0.01 0.00 0.00 0.56 0.01 0.02
-1.6: 1.42 0.08 0.01 0.00 0.00 0.69 0.01 0.02
-1.4: 1.59 0.08 0.01 0.01 0.00 0.81 0.01 0.01
-1.2: 1.64 0.08 0.01 0.01 0.00 0.86 0.01 0.01
-1.0: 1.57 0.08 0.01 0.01 0.00 0.83 0.02 0.01
-0.8: 1.67 0.08 0.01 0.01 0.00 0.89 0.03 0.01
-0.6: 1.50 0.07 0.00 0.01 0.00 0.81 0.04 0.01
-0.4: 0.98 0.06 0.00 0.00 0.00 0.50 0.06 0.01
-0.2: 0.57 0.05 0.00 0.00 0.00 0.27 0.05 0.01
0.0: 0.33 0.03 0.00 0.00 0.00 0.15 0.04 0.01
0.2: 0.02 0.00 0.00 0.00 0.00 0.01 0.00 0.00
3.6: 0.13 0.00 0.00 0.00 0.00 0.01 0.00 0.04
3.8: 0.39 0.00 0.00 0.00 0.00 0.04 0.00 0.12
4.0: 0.36 0.00 0.00 0.00 0.00 0.03 0.00 0.10
4.2: 0.42 0.00 0.01 0.00 0.00 0.04 0.00 0.12
4.4: 0.60 0.01 0.01 0.00 0.00 0.06 0.00 0.18
4.6: 0.55 0.01 0.01 0.00 0.00 0.06 0.00 0.17
4.8: 0.53 0.01 0.01 0.00 0.00 0.06 0.00 0.16
5.0: 0.35 0.01 0.01 0.00 0.00 0.04 0.00 0.10
5.2: 0.34 0.01 0.01 0.00 0.00 0.04 0.00 0.09
5.4: 0.33 0.01 0.01 0.00 0.01 0.03 0.01 0.07
5.6: 0.37 0.02 0.02 0.01 0.01 0.03 0.01 0.07
5.8: 0.41 0.02 0.02 0.01 0.03 0.02 0.01 0.06
6.0: 0.42 0.02 0.02 0.01 0.06 0.02 0.01 0.04
6.2: 0.44 0.01 0.03 0.02 0.06 0.03 0.00 0.04
6.4: 0.42 0.01 0.03 0.02 0.02 0.03 0.00 0.03
6.6: 0.52 0.01 0.04 0.04 0.02 0.03 0.00 0.03
6.8: 0.51 0.01 0.05 0.05 0.02 0.03 0.00 0.03
7.0: 0.64 0.01 0.06 0.07 0.02 0.03 0.00 0.03
7.2: 0.75 0.01 0.07 0.09 0.04 0.04 0.00 0.03
7.4: 0.82 0.01 0.08 0.11 0.03 0.04 0.00 0.02

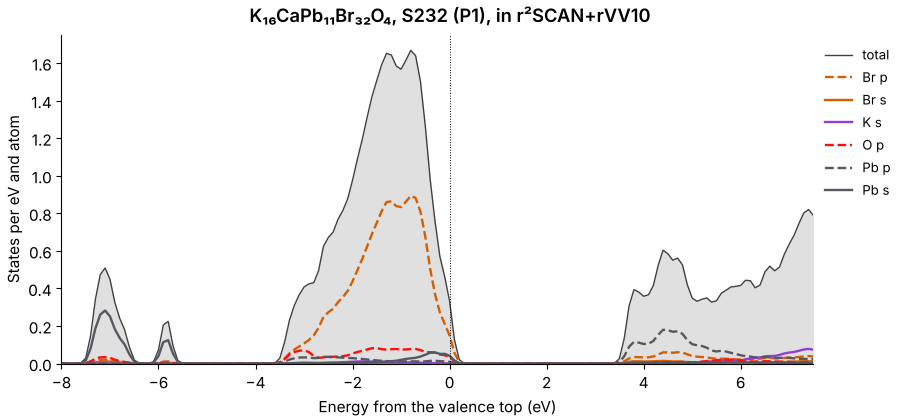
Density of states of S232, smeared by 0.1 eV. The gap on the k-mesh is 3.68 eV. The valence top has most weight on Br p, and the conduction bottom on Pb p. No bands along a path were calculated for this cell of 64 atoms.

S2336, an ordered state, has 64 atoms in the cell that was calculated.
Relaxed:
P1; a 8.827, b 15.500, c 18.519, α 114.3, β 103.1, γ 91.4
K 0.821 0.312 0.748
K 0.548 0.059 0.751
K 0.311 0.319 0.748
K 0.057 0.220 0.241
K 0.309 0.488 0.250
K 0.575 0.235 0.250
K 0.173 0.184 0.983
K 0.936 0.600 0.482
K 0.304 0.809 0.745
K 0.070 0.559 0.750
K 0.802 0.821 0.754
K 0.561 0.730 0.246
K 0.820 0.985 0.249
K 0.078 0.733 0.249
K 0.699 0.684 0.984
K 0.437 0.101 0.484
Ca 0.429 0.936 0.004
Pb 0.683 0.225 0.006
Pb 0.226 0.368 0.501
Pb 0.655 0.376 0.506
Pb 0.009 0.930 0.006
Pb 0.942 0.083 0.506
Pb 0.214 0.727 0.005
Pb 0.906 0.433 0.005
Pb 0.724 0.871 0.506
Pb 0.150 0.875 0.506
Pb 0.480 0.434 0.005
Pb 0.446 0.583 0.506
Br 0.009 0.326 0.119
Br 0.506 0.321 0.618
Br 0.267 0.093 0.620
Br 0.726 0.086 0.620
Br 0.598 0.959 0.884
Br 0.879 0.211 0.374
Br 0.137 0.959 0.876
Br 0.858 0.213 0.876
Br 0.381 0.220 0.876
Br 0.376 0.219 0.375
Br 0.637 0.957 0.376
Br 0.120 0.960 0.378
Br 0.473 0.333 0.120
Br 0.264 0.098 0.116
Br 0.003 0.336 0.623
Br 0.723 0.075 0.118
Br 0.536 0.829 0.116
Br 0.991 0.820 0.618
Br 0.769 0.592 0.620
Br 0.227 0.585 0.616
Br 0.131 0.459 0.876
Br 0.378 0.713 0.377
Br 0.637 0.457 0.876
Br 0.387 0.718 0.877
Br 0.903 0.718 0.875
Br 0.878 0.721 0.376
Br 0.134 0.451 0.375
Br 0.617 0.462 0.375
Br 0.000 0.832 0.123
Br 0.757 0.597 0.118
Br 0.500 0.836 0.627
Br 0.254 0.585 0.124
O 0.944 0.948 0.515
O 0.223 0.869 0.012
O 0.446 0.447 0.513
O 0.695 0.368 0.014
K has 6 Br at 3.17–3.39 Å; Ca has 3 Br/O at 2.14–3.06 Å (uncounted ones from 3.16); Pb has 5 Br/O at 2.13–3.21 Å.
By those neighbours, the K polyhedra share corners and edges with one another and form a three-dimensional network; no two Ca share an anion; the Pb polyhedra share faces with one another and form isolated groups. All the bonds between cations and anions together form a three-dimensional network.
Volume 34.85 Å³/atom. Energy +39.1 meV/atom above DFT's lowest, where the learned potential had +34.7 above its own lowest of these.
On the final k-mesh, 3×2×2, the largest force is 0.006 eV/Å.
The gap is 3.89 eV, and the smallest direct one 3.94 eV.
The valence top lies at k = (0.333, 0.000, 0.500) in the calculated cell's axes, and is 58% O p and 38% Br p. Its inverse masses along x, y and z are 0.13, 0.02 and 0.01 per electron mass.
The conduction bottom lies at k = (0.000, 0.000, 0.000) in the calculated cell's axes, and is 50% Pb p, 17% K s, 15% Br s, 8% O p and 6% Br p. Its inverse masses along x, y and z are 1.88, 1.77 and 1.04 per electron mass.
The relaxation and the bands in r²SCAN+rVV10 took 16717 s on 16 CPU cores (AMD EPYC).
In our DFT code, on that code's own k-mesh, r²SCAN without rVV10 gives a gap of 3.95 eV and the hybrid with 28.9% exact exchange 5.74 eV. That share is 1/ε∞, with ε∞ = 3.46 from r²SCAN's linear response for F1-1, since this one's own ε∞ wasn't calculated. Adding the shift gives 5.69 eV.

S242, an ordered state, has 64 atoms in the cell that was calculated.
Its relaxation, from the learned potential's structure, with the volume in Å³/atom, the pressure in GPa, the largest force in eV/Å and the energy in meV/atom above the last step's:
32.934 +0.47 0.300 +1.20
33.597 +0.16 0.300 +1.37
33.158 +0.01 0.025 0.00
Relaxed:
P1; a 12.196, b 12.247, c 17.168, α 105.6, β 93.6, γ 118.1
K 0.644 0.121 0.613
K 0.770 0.668 0.667
K 0.023 0.074 0.155
K 0.874 0.451 0.373
K 0.653 0.995 0.312
K 0.261 0.853 0.539
K 0.027 0.234 0.437
K 0.997 0.480 0.650
K 0.306 0.538 0.836
K 0.840 0.724 0.242
K 0.001 0.049 0.649
K 0.906 0.464 0.889
K 0.684 0.995 0.821
K 0.291 0.860 0.045
K 0.106 0.234 0.944
K 0.037 0.526 0.150
Ca 0.637 0.743 0.446
Pb 0.456 0.360 0.664
Pb 0.511 0.398 0.445
Pb 0.426 0.605 0.585
Pb 0.204 0.954 0.816
Pb 0.308 0.525 0.347
Pb 0.403 0.282 0.119
Pb 0.518 0.381 0.927
Pb 0.689 0.742 0.958
Pb 0.438 0.584 0.072
Pb 0.288 0.943 0.310
Pb 0.686 0.148 0.110
Br 0.686 0.867 0.622
Br 0.145 0.702 0.837
Br 0.904 0.230 0.257
Br 0.392 0.136 0.515
Br 0.939 0.937 0.819
Br 0.156 0.542 0.482
Br 0.494 0.113 0.230
Br 0.095 0.856 0.170
Br 0.473 0.850 0.437
Br 0.545 0.591 0.269
Br 0.742 0.414 0.189
Br 0.238 0.245 0.332
Br 0.435 0.997 0.731
Br 0.782 0.261 0.483
Br 0.202 0.362 0.625
Br 0.778 0.624 0.475
Br 0.725 0.858 0.145
Br 0.083 0.726 0.349
Br 0.915 0.244 0.750
Br 0.169 0.039 0.012
Br 0.859 0.940 0.417
Br 0.181 0.538 0.990
Br 0.854 0.235 0.998
Br 0.061 0.797 0.648
Br 0.530 0.862 0.965
Br 0.561 0.659 0.772
Br 0.724 0.425 0.723
Br 0.259 0.227 0.798
Br 0.343 0.758 0.215
Br 0.492 0.139 0.989
Br 0.201 0.367 0.148
Br 0.790 0.582 0.025
O 0.462 0.562 0.451
O 0.415 0.382 0.029
O 0.509 0.569 0.951
O 0.512 0.476 0.578
K has 6 to 8 Br/O at 2.87–3.67 Å (uncounted ones from 3.32); Ca has 6 Br/O at 2.27–2.91 Å; Pb has 4 to 6 Br/O at 2.18–3.36 Å (uncounted ones from 3.43).
By those neighbours, the K polyhedra share corners, edges and faces with one another and form a three-dimensional network; no two Ca share an anion; the Pb polyhedra share corners, edges and faces with one another and form sheets. All the bonds between cations and anions together form a three-dimensional network.

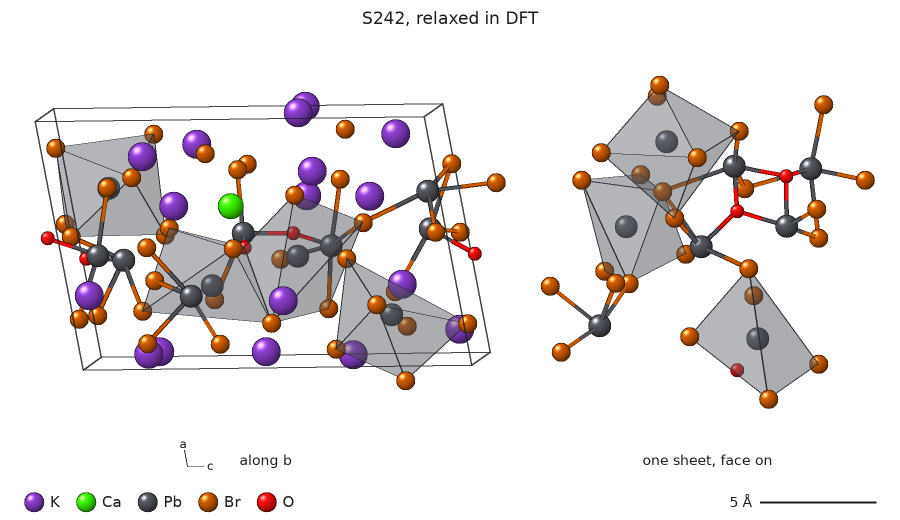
S242, relaxed in DFT, seen along b (left) and as one sheet, face on (right), with its conventional cell outlined. Polyhedra are drawn round Pb where four to nine neighbours enclose it, and the bonds of K and Ca are left out.

Volume 33.16 Å³/atom. Energy +12.0 meV/atom above DFT's lowest, where the learned potential had +10.6 above its own lowest of these.
On the final k-mesh, 2×3×2, the largest force is 0.026 eV/Å.
The gap is 3.63 eV, and direct to within 0.005 eV.
The valence top lies at k = (0.500, 0.000, 0.500) in the calculated cell's axes, and is 45% Br p, 25% O p, 21% Pb s and 7% Pb p. Its inverse masses along x, y and z are 0.40, 0.06 and 0.24 per electron mass.
The conduction bottom lies at k = (0.500, 0.333, 0.000) in the calculated cell's axes, and is 62% Pb p, 16% Br p, 7% Br s and 3% Br d. Its inverse masses along x, y and z are 0.07, 0.07 and 0.36 per electron mass.
The relaxation and the bands in r²SCAN+rVV10 took 19086 s on 16 CPU cores (AMD EPYC).
In our DFT code, on that code's own k-mesh, r²SCAN without rVV10 gives a gap of 3.66 eV and the hybrid with 28.9% exact exchange 5.36 eV. That share is 1/ε∞, with ε∞ = 3.46 from r²SCAN's linear response for F1-1, since this one's own ε∞ wasn't calculated. Adding the shift gives 5.33 eV.
The density of states per eV and atom, smeared by 0.1 eV, against the energy in eV from the valence top. An orbital's share counts only what lies in the atoms' spheres. Energies with no states are left out. Columns: total, O p, K s, K d, Ca d, Br p, Pb s, Pb p.
-7.6: 0.02 0.00 0.00 0.00 0.00 0.00 0.01 0.00
-7.4: 0.19 0.02 0.00 0.00 0.00 0.01 0.11 0.00
-7.2: 0.43 0.03 0.00 0.00 0.00 0.02 0.24 0.00
-7.0: 0.47 0.02 0.00 0.00 0.00 0.02 0.27 0.00
-6.8: 0.23 0.01 0.00 0.00 0.00 0.01 0.13 0.00
-6.6: 0.06 0.00 0.00 0.00 0.00 0.00 0.03 0.00
-6.4: 0.01 0.00 0.00 0.00 0.00 0.00 0.01 0.00
-6.2: 0.12 0.00 0.00 0.00 0.00 0.01 0.07 0.00
-6.0: 0.09 0.00 0.00 0.00 0.00 0.00 0.05 0.00
-5.8: 0.10 0.00 0.00 0.00 0.00 0.00 0.05 0.00
-3.4: 0.10 0.03 0.00 0.00 0.00 0.02 0.00 0.01
-3.2: 0.28 0.06 0.00 0.00 0.00 0.07 0.00 0.02
-3.0: 0.39 0.07 0.00 0.00 0.00 0.10 0.00 0.03
-2.8: 0.55 0.05 0.00 0.00 0.00 0.20 0.00 0.04
-2.6: 0.76 0.04 0.01 0.00 0.00 0.31 0.00 0.04
-2.4: 0.90 0.04 0.01 0.00 0.00 0.39 0.00 0.04
-2.2: 0.94 0.04 0.01 0.00 0.00 0.41 0.00 0.03
-2.0: 1.07 0.06 0.01 0.00 0.00 0.49 0.00 0.03
-1.8: 1.24 0.07 0.01 0.00 0.00 0.59 0.01 0.02
-1.6: 1.50 0.08 0.01 0.01 0.00 0.74 0.01 0.02
-1.4: 1.80 0.09 0.01 0.01 0.00 0.92 0.01 0.01
-1.2: 1.67 0.10 0.00 0.01 0.00 0.87 0.01 0.01
-1.0: 1.52 0.08 0.00 0.01 0.00 0.81 0.02 0.01
-0.8: 1.68 0.07 0.00 0.01 0.00 0.93 0.03 0.01
-0.6: 1.23 0.05 0.00 0.01 0.00 0.67 0.05 0.01
-0.4: 0.78 0.05 0.00 0.00 0.00 0.38 0.08 0.02
-0.2: 0.32 0.03 0.00 0.00 0.00 0.14 0.04 0.01
0.0: 0.13 0.03 0.00 0.00 0.00 0.04 0.02 0.01
0.2: 0.01 0.00 0.00 0.00 0.00 0.00 0.00 0.00
3.4: 0.01 0.00 0.00 0.00 0.00 0.00 0.00 0.00
3.6: 0.16 0.00 0.00 0.00 0.00 0.01 0.00 0.05
3.8: 0.37 0.00 0.00 0.00 0.00 0.03 0.00 0.11
4.0: 0.45 0.00 0.01 0.00 0.00 0.04 0.00 0.13
4.2: 0.55 0.01 0.01 0.00 0.00 0.05 0.00 0.16
4.4: 0.63 0.01 0.01 0.01 0.00 0.07 0.00 0.19
4.6: 0.64 0.01 0.01 0.01 0.00 0.07 0.00 0.19
4.8: 0.45 0.01 0.01 0.00 0.00 0.05 0.00 0.14
5.0: 0.40 0.01 0.01 0.00 0.00 0.05 0.00 0.11
5.2: 0.30 0.01 0.01 0.00 0.00 0.03 0.00 0.08
5.4: 0.33 0.02 0.01 0.01 0.01 0.02 0.01 0.06
5.6: 0.36 0.02 0.01 0.01 0.02 0.02 0.01 0.06
5.8: 0.41 0.02 0.02 0.01 0.06 0.02 0.01 0.04
6.0: 0.44 0.02 0.02 0.01 0.07 0.02 0.01 0.04
6.2: 0.35 0.01 0.03 0.02 0.03 0.02 0.00 0.03
6.4: 0.41 0.01 0.03 0.03 0.02 0.03 0.00 0.03
6.6: 0.43 0.01 0.04 0.04 0.01 0.02 0.00 0.02
6.8: 0.51 0.01 0.05 0.05 0.01 0.02 0.00 0.02
7.0: 0.68 0.01 0.07 0.08 0.03 0.03 0.00 0.02
7.2: 0.79 0.01 0.07 0.10 0.04 0.04 0.00 0.03
7.4: 0.77 0.01 0.07 0.10 0.03 0.04 0.00 0.02

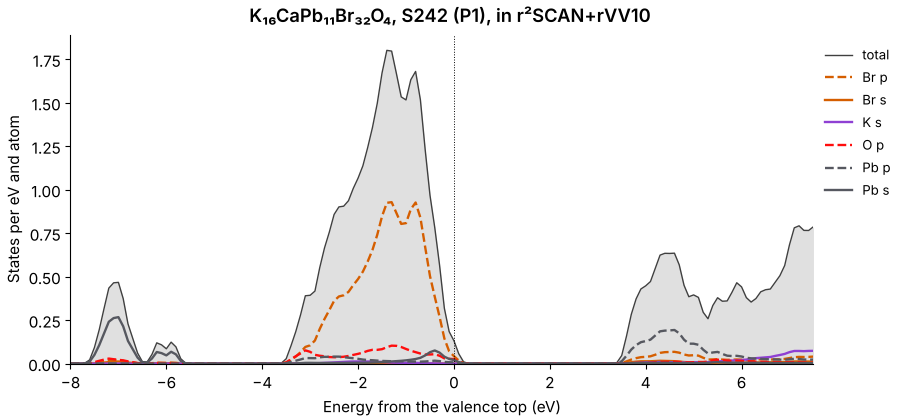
Density of states of S242, smeared by 0.1 eV. The gap on the k-mesh is 3.63 eV. The valence top has most weight on Br p, and the conduction bottom on Pb p. No bands along a path were calculated for this cell of 64 atoms.

S274, an ordered state, has 64 atoms in the cell that was calculated.
Its relaxation, from the learned potential's structure, with the volume in Å³/atom, the pressure in GPa, the largest force in eV/Å and the energy in meV/atom above the last step's:
32.801 +0.48 0.333 +1.24
33.461 +0.17 0.325 +1.35
33.091 0.00 0.036 0.00
Relaxed:
P1; a 12.264, b 12.492, c 16.827, α 94.9, β 108.2, γ 116.3
K 0.896 0.317 0.388
K 0.331 0.197 0.319
K 0.925 0.987 0.870
K 0.002 0.385 0.664
K 0.129 0.739 0.475
K 0.791 0.967 0.578
K 0.506 0.969 0.347
K 0.888 0.320 0.870
K 0.484 0.686 0.167
K 0.279 0.153 0.750
K 0.943 0.970 0.378
K 0.531 0.095 0.119
K 0.049 0.401 0.165
K 0.152 0.744 0.980
K 0.773 0.916 0.078
K 0.558 0.022 0.881
Ca 0.259 0.363 0.539
Pb 0.665 0.517 0.350
Pb 0.603 0.467 0.563
Pb 0.409 0.555 0.405
Pb 0.055 0.742 0.195
Pb 0.479 0.686 0.648
Pb 0.505 0.066 0.622
Pb 0.728 0.600 0.879
Pb 0.634 0.485 0.070
Pb 0.263 0.320 0.019
Pb 0.421 0.565 0.917
Pb 0.036 0.757 0.691
Br 0.139 0.299 0.349
Br 0.281 0.961 0.166
Br 0.711 0.034 0.736
Br 0.042 0.920 0.574
Br 0.794 0.744 0.203
Br 0.449 0.819 0.506
Br 0.687 0.187 0.540
Br 0.154 0.936 0.851
Br 0.942 0.534 0.281
Br 0.401 0.446 0.726
Br 0.586 0.256 0.774
Br 0.774 0.750 0.679
Br 0.272 0.686 0.249
Br 0.867 0.538 0.513
Br 0.654 0.768 0.389
Br 0.367 0.209 0.525
Br 0.114 0.261 0.820
Br 0.320 0.862 0.697
Br 0.728 0.031 0.253
Br 0.945 0.826 0.008
Br 0.005 0.189 0.533
Br 0.459 0.826 0.008
Br 0.878 0.153 0.008
Br 0.182 0.926 0.358
Br 0.174 0.496 0.018
Br 0.369 0.413 0.214
Br 0.602 0.262 0.302
Br 0.179 0.541 0.561
Br 0.957 0.555 0.786
Br 0.874 0.505 0.015
Br 0.625 0.786 0.857
Br 0.459 0.221 0.966
O 0.445 0.527 0.545
O 0.614 0.568 0.959
O 0.439 0.488 0.035
O 0.536 0.463 0.424
K has 5 to 8 Br/O at 2.90–3.83 Å (uncounted ones from 3.90); Ca has 6 Br/O at 2.26–2.93 Å; Pb has 4 to 6 Br/O at 2.16–3.36 Å (uncounted ones from 3.36).
By those neighbours, the K polyhedra share corners, edges and faces with one another and form a three-dimensional network; no two Ca share an anion; the Pb polyhedra share corners, edges and faces with one another and form a three-dimensional network. All the bonds between cations and anions together form a three-dimensional network.

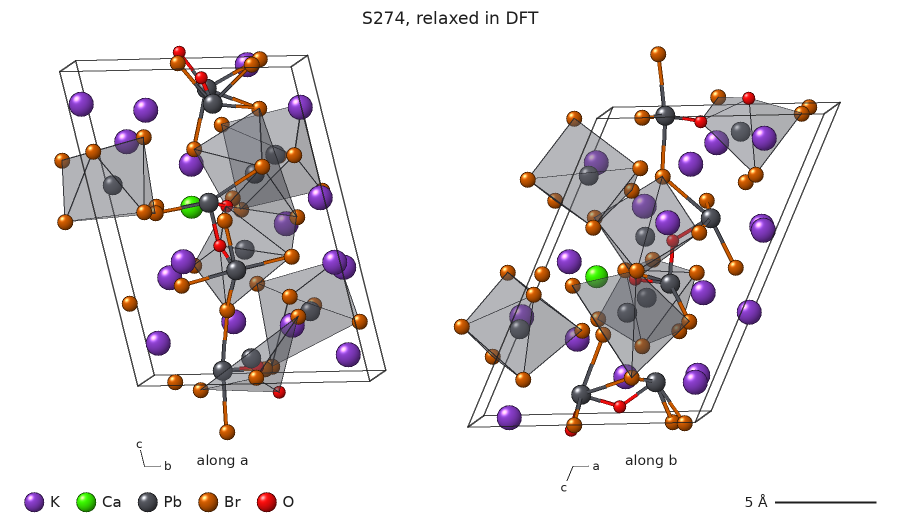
S274, relaxed in DFT, seen along a (left) and along b (right), with its conventional cell outlined. Polyhedra are drawn round Pb where four to nine neighbours enclose it, and the bonds of K and Ca are left out.

Volume 33.09 Å³/atom. Energy +13.1 meV/atom above DFT's lowest, where the learned potential had +11.6 above its own lowest of these.
On the final k-mesh, 3×2×2, the largest force is 0.034 eV/Å.
The gap is 3.40 eV, and the smallest direct one 3.44 eV.
The valence top lies at k = (0.333, 0.500, 0.000) in the calculated cell's axes, and is 51% Br p, 21% O p, 19% Pb s and 6% Pb p. Its inverse masses along x, y and z are 0.21, 0.05 and 0.03 per electron mass.
The conduction bottom lies at k = (0.000, 0.000, 0.500) in the calculated cell's axes, and is 68% Pb p, 16% Br p, 7% Br s and 4% Br d. Its inverse masses along x, y and z are 0.77, 0.06 and 0.03 per electron mass.
The relaxation and the bands in r²SCAN+rVV10 took 17435 s on 16 CPU cores (AMD EPYC).
In our DFT code, on that code's own k-mesh, r²SCAN without rVV10 gives a gap of 3.41 eV and the hybrid with 28.9% exact exchange 5.10 eV. That share is 1/ε∞, with ε∞ = 3.46 from r²SCAN's linear response for F1-1, since this one's own ε∞ wasn't calculated. Adding the shift gives 5.09 eV.
The density of states per eV and atom, smeared by 0.1 eV, against the energy in eV from the valence top. An orbital's share counts only what lies in the atoms' spheres. Energies with no states are left out. Columns: total, O p, K s, K d, Ca d, Br p, Pb s, Pb p.
-7.6: 0.04 0.00 0.00 0.00 0.00 0.00 0.02 0.00
-7.4: 0.25 0.02 0.00 0.00 0.00 0.01 0.14 0.00
-7.2: 0.44 0.03 0.00 0.00 0.00 0.02 0.24 0.00
-7.0: 0.47 0.02 0.00 0.00 0.00 0.02 0.27 0.00
-6.8: 0.19 0.01 0.00 0.00 0.00 0.01 0.11 0.00
-6.6: 0.02 0.00 0.00 0.00 0.00 0.00 0.01 0.00
-6.4: 0.01 0.00 0.00 0.00 0.00 0.00 0.01 0.00
-6.2: 0.12 0.00 0.00 0.00 0.00 0.01 0.07 0.00
-6.0: 0.04 0.00 0.00 0.00 0.00 0.00 0.02 0.00
-5.8: 0.12 0.00 0.00 0.00 0.00 0.01 0.07 0.00
-5.6: 0.02 0.00 0.00 0.00 0.00 0.00 0.01 0.00
-3.6: 0.01 0.00 0.00 0.00 0.00 0.00 0.00 0.00
-3.4: 0.17 0.03 0.00 0.00 0.00 0.04 0.00 0.01
-3.2: 0.36 0.06 0.00 0.00 0.00 0.10 0.00 0.03
-3.0: 0.39 0.04 0.00 0.00 0.00 0.13 0.00 0.03
-2.8: 0.61 0.05 0.00 0.00 0.00 0.22 0.00 0.04
-2.6: 0.83 0.04 0.01 0.00 0.00 0.34 0.00 0.04
-2.4: 0.89 0.04 0.01 0.00 0.00 0.38 0.00 0.04
-2.2: 0.95 0.05 0.01 0.00 0.00 0.42 0.00 0.03
-2.0: 1.13 0.06 0.01 0.00 0.00 0.52 0.01 0.03
-1.8: 1.28 0.07 0.01 0.00 0.00 0.61 0.01 0.02
-1.6: 1.52 0.07 0.01 0.01 0.00 0.76 0.01 0.02
-1.4: 1.66 0.08 0.01 0.01 0.00 0.86 0.01 0.01
-1.2: 1.82 0.09 0.01 0.01 0.00 0.97 0.01 0.01
-1.0: 1.74 0.09 0.00 0.01 0.00 0.94 0.02 0.01
-0.8: 1.45 0.07 0.00 0.01 0.00 0.80 0.03 0.01
-0.6: 1.06 0.08 0.00 0.00 0.00 0.53 0.06 0.02
-0.4: 0.60 0.05 0.00 0.00 0.00 0.29 0.06 0.01
-0.2: 0.26 0.03 0.00 0.00 0.00 0.12 0.03 0.01
0.0: 0.13 0.02 0.00 0.00 0.00 0.05 0.02 0.01
0.2: 0.01 0.00 0.00 0.00 0.00 0.00 0.00 0.00
3.2: 0.01 0.00 0.00 0.00 0.00 0.00 0.00 0.00
3.4: 0.11 0.00 0.00 0.00 0.00 0.01 0.00 0.04
3.6: 0.17 0.00 0.00 0.00 0.00 0.01 0.00 0.05
3.8: 0.34 0.00 0.00 0.00 0.00 0.03 0.00 0.10
4.0: 0.46 0.01 0.01 0.00 0.00 0.04 0.00 0.13
4.2: 0.57 0.01 0.01 0.00 0.00 0.05 0.00 0.16
4.4: 0.64 0.01 0.01 0.01 0.00 0.07 0.00 0.19
4.6: 0.58 0.01 0.01 0.01 0.00 0.06 0.00 0.17
4.8: 0.41 0.01 0.01 0.00 0.00 0.05 0.00 0.12
5.0: 0.39 0.01 0.01 0.00 0.00 0.05 0.00 0.11
5.2: 0.32 0.01 0.01 0.00 0.00 0.03 0.00 0.08
5.4: 0.30 0.01 0.01 0.01 0.02 0.02 0.00 0.05
5.6: 0.32 0.02 0.01 0.01 0.02 0.02 0.01 0.04
5.8: 0.52 0.02 0.02 0.02 0.07 0.03 0.01 0.05
6.0: 0.50 0.02 0.02 0.02 0.06 0.03 0.01 0.06
6.2: 0.40 0.02 0.03 0.02 0.02 0.02 0.01 0.04
6.4: 0.46 0.01 0.04 0.03 0.01 0.03 0.01 0.03
6.6: 0.51 0.01 0.05 0.05 0.01 0.03 0.00 0.03
6.8: 0.54 0.01 0.05 0.06 0.02 0.03 0.00 0.02
7.0: 0.69 0.01 0.07 0.08 0.03 0.03 0.00 0.02
7.2: 0.75 0.00 0.08 0.09 0.04 0.04 0.00 0.02
7.4: 0.75 0.00 0.07 0.10 0.03 0.04 0.00 0.02

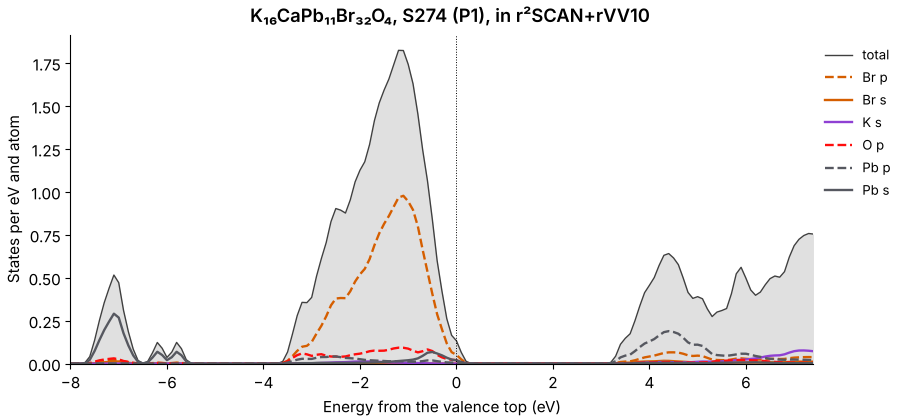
Density of states of S274, smeared by 0.1 eV. The gap on the k-mesh is 3.40 eV. The valence top has most weight on Br p, and the conduction bottom on Pb p. No bands along a path were calculated for this cell of 64 atoms.

S682, an ordered state, has 64 atoms in the cell that was calculated.
Relaxed:
P1; a 8.960, b 15.477, c 17.983, α 114.9, β 104.2, γ 90.2
K 0.923 0.324 0.772
K 0.423 0.350 0.786
K 0.905 0.890 0.744
K 0.164 0.644 0.250
K 0.910 0.392 0.250
K 0.656 0.646 0.256
K 0.017 0.194 0.976
K 0.034 0.846 0.505
K 0.148 0.635 0.750
K 0.397 0.891 0.743
K 0.659 0.628 0.746
K 0.157 0.144 0.249
K 0.912 0.893 0.249
K 0.640 0.129 0.230
K 0.037 0.699 0.004
K 0.032 0.332 0.505
Ca 0.745 0.450 0.014
Pb 0.528 0.147 0.990
Pb 0.747 0.093 0.500
Pb 0.320 0.093 0.502
Pb 0.319 0.452 0.018
Pb 0.530 0.373 0.501
Pb 0.517 0.632 0.985
Pb 0.737 0.935 0.000
Pb 0.742 0.579 0.496
Pb 0.320 0.584 0.501
Pb 0.316 0.946 0.006
Pb 0.536 0.890 0.507
Br 0.039 0.424 0.111
Br 0.343 0.000 0.625
Br 0.590 0.257 0.625
Br 0.107 0.234 0.630
Br 0.234 0.262 0.880
Br 0.952 0.116 0.362
Br 0.721 0.268 0.880
Br 0.214 0.020 0.873
Br 0.715 0.020 0.871
Br 0.474 0.138 0.374
Br 0.725 0.366 0.376
Br 0.210 0.371 0.380
Br 0.591 0.407 0.128
Br 0.837 0.660 0.124
Br 0.848 0.003 0.627
Br 0.359 0.679 0.129
Br 0.078 0.925 0.123
Br 0.338 0.489 0.630
Br 0.593 0.748 0.628
Br 0.093 0.737 0.627
Br 0.465 0.778 0.868
Br 0.970 0.616 0.370
Br 0.958 0.784 0.866
Br 0.191 0.529 0.872
Br 0.747 0.527 0.877
Br 0.469 0.627 0.380
Br 0.733 0.874 0.378
Br 0.213 0.870 0.377
Br 0.591 0.890 0.119
Br 0.852 0.169 0.118
Br 0.850 0.484 0.625
Br 0.319 0.164 0.114
O 0.534 0.518 0.506
O 0.515 0.489 0.979
O 0.531 0.023 0.496
O 0.537 0.019 0.015
K has 6 or 7 Br/O at 3.11–3.53 Å (uncounted ones from 3.38); Ca has 6 Br/O at 2.17–3.16 Å; Pb has 5 Br/O at 2.16–3.33 Å (uncounted ones from 3.34).
By those neighbours, the K polyhedra share corners, edges and faces with one another and form a three-dimensional network; no two Ca share an anion; the Pb polyhedra share faces with one another and form isolated groups. All the bonds between cations and anions together form a three-dimensional network.
Volume 34.01 Å³/atom. Energy +19.4 meV/atom above DFT's lowest, where the learned potential had +16.2 above its own lowest of these.
On the final k-mesh, 3×2×2, the largest force is 0.038 eV/Å.
The gap is 3.73 eV, and the smallest direct one 3.81 eV.
The valence top lies at k = (0.333, 0.500, 0.000) in the calculated cell's axes, and is 60% Br p, 19% Pb s, 15% O p and 4% Pb p. Its inverse masses along x, y and z are 0.25, 0.12 and 0.01 per electron mass.
The conduction bottom lies at k = (0.000, 0.000, 0.000) in the calculated cell's axes, and is 54% Pb p, 13% Br s, 12% K s, 9% Br p and 8% O p. Its inverse masses along x, y and z are 1.60, 1.01 and 0.83 per electron mass.
The relaxation and the bands in r²SCAN+rVV10 took 13283 s on 16 CPU cores (AMD EPYC).
In our DFT code, on that code's own k-mesh, r²SCAN without rVV10 gives a gap of 3.77 eV and the hybrid with 28.9% exact exchange 5.47 eV. That share is 1/ε∞, with ε∞ = 3.46 from r²SCAN's linear response for F1-1, since this one's own ε∞ wasn't calculated. Adding the shift gives 5.42 eV.
